# The electronic structure of Se4Si3Cl4, state by state

The nominal charges in Se4Si3Cl4 are Se +4, Si -4 and Cl -1. A search with a learned interatomic potential found its low states, of which a few were chosen to stand for the rest. The states were relaxed in DFT (VASP 6.6.1, r²SCAN+rVV10, PAW, a cutoff of 600 eV, no spin-orbit coupling and no U), keeping their symmetry. They were picked by the potential's energies, as the lowest states of the close polymorphs and of some unlike ones, so some low states are left out. The relaxations used a coarser k-mesh than the final energies and bands. A structure is given by its space group, its conventional cell in Å and degrees, and one atom of each site, with its Wyckoff position and fractional coordinates. Wave vectors and meshes refer to the primitive cell that was calculated, which isn't always the one printed. An atom's neighbours are those within 1.2 times the distance of its nearest, with each distance scaled by the two atoms' covalent radii, and any within the sum of those radii.

S1, an ordered state, has 22 atoms in the cell that was calculated.
Its relaxation, from the learned potential's structure, with the volume in Å³/atom, the pressure in GPa, the largest force in eV/Å and the energy in meV/atom above the last step's:
27.196 +0.78 0.187 +1.16
27.743 +0.54 0.187 +0.72
27.718 +0.05 0.021 0.00
Relaxed:
P1; a 6.202, b 8.003, c 12.420, α 98.3, β 91.3, γ 90.0
Si 0.685 0.529 0.439
Si 0.185 0.758 0.440
Si 0.441 0.649 0.944
Si 0.099 0.171 0.069
Si 0.860 0.289 0.574
Si 0.360 0.059 0.573
Se 0.817 0.263 0.389
Se 0.321 0.000 0.389
Se 0.729 0.555 0.624
Se 0.224 0.818 0.624
Se 0.703 0.075 0.647
Se 0.204 0.306 0.645
Se 0.342 0.512 0.368
Se 0.843 0.743 0.366
Cl 0.076 0.133 0.905
Cl 0.587 0.842 0.884
Cl 0.954 0.392 0.126
Cl 0.127 0.639 0.896
Cl 0.586 0.428 0.887
Cl 0.413 0.181 0.117
Cl 0.953 0.978 0.129
Cl 0.464 0.687 0.108
Si has 4 Se/Cl at 2.02–2.29 Å.
By those neighbours, the Si polyhedra share corners and edges with one another and form isolated groups and sheets. All the bonds between cations and anions together form isolated groups and sheets.

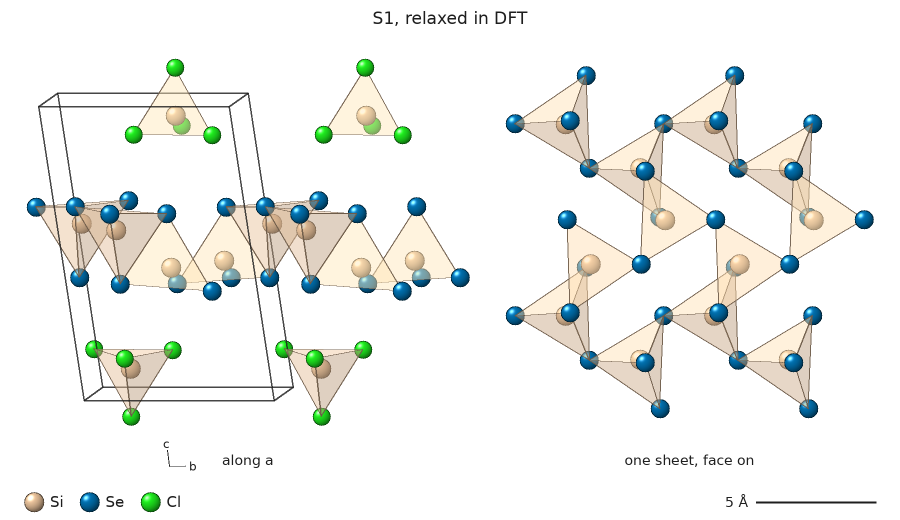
S1, relaxed in DFT, seen along a (left) and as one sheet, face on (right), with its conventional cell outlined. Polyhedra are drawn round Si.

Volume 27.72 Å³/atom. Energy 0.0 meV/atom above DFT's lowest, where the learned potential had 0.0 above its own lowest of these.
On the final k-mesh, 4×3×2, the largest force is 0.044 eV/Å.
The gap is 3.03 eV, and the smallest direct one 3.04 eV.
The valence top lies at k = (0.250, 0.333, 0.500) in the calculated cell's axes, and is 97% Se p. Its inverse masses along x, y and z are 0.45, 0.85 and 0.06 per electron mass.
The conduction bottom lies at Y, and is 40% Se p, 28% Si s, 15% Si p, 12% Se d and 5% Se s. Its inverse masses along x, y and z are -2.91, 1.98 and 0.02 per electron mass.
The relaxation and the bands in r²SCAN+rVV10 took 703 s on 16 CPU cores (AMD EPYC).
In our DFT code, on that code's own k-mesh, r²SCAN without rVV10 gives a gap of 3.01 eV and the hybrid with 26.7% exact exchange 4.66 eV. That share is 1/ε∞, with ε∞ = 3.75 from r²SCAN's linear response for this state. Adding the shift gives 4.67 eV.
The bands nearest the valence top, in eV from it:
Γ: -1.50 -0.77 -0.76 -0.75 -0.31 -0.25 -0.07 -0.01 3.07 3.41 3.53 3.70 4.08 4.55 4.56 4.76
X: -1.44 -1.40 -0.74 -0.73 -0.50 -0.48 -0.36 -0.32 3.55 3.56 3.98 4.08 4.57 4.68 4.76 4.78
Y: -1.42 -1.41 -0.69 -0.69 -0.26 -0.24 -0.18 -0.17 3.03 3.04 3.37 3.42 4.23 4.33 4.53 4.54
Z: -1.60 -0.82 -0.76 -0.73 -0.31 -0.24 -0.07 -0.01 3.03 3.38 3.52 3.88 3.98 4.45 4.71 4.78
R_2: -1.19 -1.18 -0.91 -0.88 -0.36 -0.34 -0.06 -0.03 3.50 3.59 3.87 3.90 4.03 4.06 4.65 4.72
T_2: -1.45 -1.41 -0.69 -0.69 -0.27 -0.24 -0.18 -0.18 3.03 3.04 3.34 3.42 4.26 4.30 4.50 4.57
U_2: -1.44 -1.44 -0.74 -0.73 -0.50 -0.49 -0.36 -0.32 3.49 3.54 4.04 4.07 4.49 4.67 4.82 4.91
V_2: -1.21 -1.19 -0.90 -0.86 -0.36 -0.34 -0.06 -0.03 3.52 3.59 3.86 3.89 4.03 4.08 4.61 4.73
0.1 of the way from Γ to X: -1.50 -0.79 -0.77 -0.75 -0.31 -0.26 -0.07 -0.02 3.08 3.42 3.54 3.71 4.09 4.54 4.57 4.75
0.2 of the way from Γ to X: -1.50 -0.81 -0.79 -0.76 -0.32 -0.28 -0.09 -0.04 3.09 3.47 3.58 3.75 4.10 4.54 4.59 4.75
0.3 of the way from Γ to X: -1.51 -0.85 -0.82 -0.77 -0.34 -0.29 -0.11 -0.08 3.11 3.56 3.65 3.81 4.10 4.54 4.62 4.77
0.4 of the way from Γ to X: -1.51 -0.90 -0.86 -0.78 -0.36 -0.31 -0.14 -0.13 3.15 3.66 3.72 3.89 4.08 4.55 4.65 4.81
0.5 of the way from Γ to X: -1.51 -0.98 -0.88 -0.78 -0.38 -0.32 -0.20 -0.18 3.19 3.76 3.81 3.97 4.04 4.57 4.67 4.89
0.6 of the way from Γ to X: -1.51 -1.08 -0.89 -0.77 -0.40 -0.33 -0.27 -0.22 3.25 3.83 3.90 3.98 4.09 4.59 4.70 4.95
0.7 of the way from Γ to X: -1.51 -1.18 -0.87 -0.75 -0.42 -0.37 -0.32 -0.27 3.31 3.82 3.92 4.00 4.22 4.62 4.71 4.93
0.8 of the way from Γ to X: -1.49 -1.27 -0.84 -0.72 -0.45 -0.42 -0.34 -0.30 3.38 3.74 3.95 4.04 4.38 4.63 4.73 4.90
0.9 of the way from Γ to X: -1.47 -1.35 -0.79 -0.71 -0.49 -0.46 -0.35 -0.31 3.47 3.65 3.97 4.07 4.51 4.66 4.74 4.84
0.1 of the way from Y to Γ: -1.41 -1.38 -0.69 -0.68 -0.28 -0.24 -0.21 -0.18 3.00 3.11 3.31 3.49 4.24 4.34 4.51 4.56
0.2 of the way from Y to Γ: -1.40 -1.31 -0.69 -0.67 -0.32 -0.26 -0.24 -0.20 3.02 3.19 3.26 3.58 4.29 4.38 4.48 4.58
0.3 of the way from Y to Γ: -1.38 -1.20 -0.67 -0.66 -0.37 -0.31 -0.26 -0.24 3.10 3.16 3.35 3.68 4.35 4.43 4.44 4.58
0.4 of the way from Y to Γ: -1.38 -1.06 -0.66 -0.62 -0.41 -0.35 -0.30 -0.26 3.12 3.21 3.43 3.76 4.36 4.43 4.49 4.57
0.5 of the way from Y to Γ: -1.41 -0.93 -0.68 -0.57 -0.47 -0.36 -0.30 -0.27 3.08 3.34 3.47 3.81 4.29 4.47 4.49 4.62
0.6 of the way from Y to Γ: -1.46 -0.85 -0.71 -0.55 -0.46 -0.34 -0.29 -0.24 3.07 3.45 3.48 3.82 4.23 4.45 4.53 4.71
0.7 of the way from Y to Γ: -1.50 -0.82 -0.73 -0.62 -0.33 -0.32 -0.28 -0.15 3.06 3.45 3.53 3.80 4.18 4.45 4.55 4.78
0.8 of the way from Y to Γ: -1.51 -0.80 -0.75 -0.68 -0.31 -0.28 -0.20 -0.08 3.06 3.43 3.54 3.75 4.13 4.49 4.56 4.78
0.9 of the way from Y to Γ: -1.51 -0.79 -0.75 -0.73 -0.31 -0.26 -0.10 -0.02 3.07 3.41 3.54 3.71 4.09 4.53 4.56 4.76
0.1 of the way from Γ to Z: -1.51 -0.78 -0.76 -0.75 -0.31 -0.25 -0.07 -0.01 3.07 3.40 3.53 3.70 4.08 4.55 4.56 4.76
0.2 of the way from Γ to Z: -1.51 -0.78 -0.76 -0.75 -0.31 -0.25 -0.07 -0.01 3.07 3.40 3.53 3.71 4.07 4.54 4.58 4.76
0.3 of the way from Γ to Z: -1.52 -0.78 -0.76 -0.75 -0.31 -0.25 -0.07 -0.01 3.06 3.40 3.53 3.73 4.05 4.53 4.60 4.76
0.4 of the way from Γ to Z: -1.53 -0.79 -0.76 -0.74 -0.31 -0.25 -0.07 -0.01 3.06 3.39 3.53 3.76 4.04 4.52 4.62 4.76
0.5 of the way from Γ to Z: -1.55 -0.80 -0.76 -0.74 -0.31 -0.25 -0.07 -0.01 3.05 3.39 3.53 3.79 4.02 4.50 4.64 4.76
0.6 of the way from Γ to Z: -1.56 -0.81 -0.76 -0.74 -0.31 -0.25 -0.07 -0.01 3.05 3.38 3.52 3.81 4.01 4.49 4.67 4.77
0.7 of the way from Γ to Z: -1.58 -0.81 -0.76 -0.73 -0.31 -0.24 -0.07 -0.01 3.04 3.38 3.52 3.84 3.99 4.47 4.68 4.77
0.8 of the way from Γ to Z: -1.59 -0.82 -0.76 -0.73 -0.31 -0.24 -0.07 -0.01 3.04 3.38 3.52 3.86 3.98 4.46 4.70 4.78
0.9 of the way from Γ to Z: -1.59 -0.82 -0.76 -0.73 -0.31 -0.24 -0.07 -0.01 3.04 3.38 3.52 3.88 3.98 4.45 4.71 4.78
0.1 of the way from R_2 to Γ: -1.23 -1.19 -0.88 -0.87 -0.39 -0.36 -0.04 -0.01 3.48 3.58 3.72 3.90 4.07 4.19 4.66 4.71
0.2 of the way from R_2 to Γ: -1.33 -1.20 -0.85 -0.82 -0.44 -0.41 -0.03 0.02 3.42 3.56 3.60 3.92 4.09 4.39 4.67 4.71
0.3 of the way from R_2 to Γ: -1.42 -1.20 -0.82 -0.76 -0.49 -0.46 -0.04 0.03 3.34 3.45 3.64 3.95 4.12 4.56 4.65 4.72
0.4 of the way from R_2 to Γ: -1.47 -1.19 -0.79 -0.71 -0.53 -0.48 -0.07 0.00 3.29 3.40 3.68 3.99 4.13 4.59 4.67 4.75
0.5 of the way from R_2 to Γ: -1.48 -1.14 -0.77 -0.69 -0.55 -0.48 -0.13 -0.05 3.23 3.44 3.70 3.99 4.15 4.55 4.64 4.77
0.6 of the way from R_2 to Γ: -1.48 -1.02 -0.75 -0.71 -0.53 -0.43 -0.18 -0.08 3.16 3.53 3.67 3.93 4.16 4.53 4.59 4.80
0.7 of the way from R_2 to Γ: -1.49 -0.90 -0.75 -0.72 -0.46 -0.37 -0.21 -0.09 3.12 3.57 3.61 3.87 4.15 4.50 4.59 4.87
0.8 of the way from R_2 to Γ: -1.50 -0.83 -0.76 -0.72 -0.35 -0.32 -0.18 -0.07 3.09 3.49 3.59 3.79 4.12 4.49 4.60 4.82
0.9 of the way from R_2 to Γ: -1.50 -0.79 -0.76 -0.73 -0.31 -0.27 -0.11 -0.03 3.08 3.43 3.55 3.73 4.09 4.51 4.59 4.77
0.1 of the way from Γ to T_2: -1.51 -0.78 -0.75 -0.73 -0.31 -0.26 -0.11 -0.02 3.07 3.41 3.53 3.71 4.09 4.53 4.57 4.77
0.2 of the way from Γ to T_2: -1.51 -0.80 -0.74 -0.69 -0.31 -0.28 -0.20 -0.07 3.07 3.43 3.54 3.76 4.11 4.50 4.59 4.79
0.3 of the way from Γ to T_2: -1.51 -0.81 -0.73 -0.64 -0.33 -0.32 -0.29 -0.15 3.07 3.45 3.52 3.80 4.14 4.47 4.59 4.79
0.4 of the way from Γ to T_2: -1.46 -0.85 -0.71 -0.57 -0.46 -0.34 -0.29 -0.23 3.08 3.44 3.48 3.82 4.19 4.47 4.58 4.72
0.5 of the way from Γ to T_2: -1.42 -0.94 -0.67 -0.58 -0.47 -0.35 -0.30 -0.27 3.10 3.33 3.47 3.80 4.26 4.46 4.55 4.63
0.6 of the way from Γ to T_2: -1.39 -1.08 -0.65 -0.63 -0.42 -0.35 -0.30 -0.26 3.12 3.21 3.43 3.74 4.34 4.42 4.47 4.59
0.7 of the way from Γ to T_2: -1.39 -1.22 -0.68 -0.64 -0.37 -0.31 -0.26 -0.24 3.09 3.17 3.34 3.66 4.36 4.39 4.44 4.58
0.8 of the way from Γ to T_2: -1.41 -1.34 -0.70 -0.65 -0.32 -0.26 -0.24 -0.20 3.02 3.20 3.25 3.56 4.31 4.34 4.50 4.60
0.9 of the way from Γ to T_2: -1.44 -1.40 -0.70 -0.67 -0.28 -0.24 -0.21 -0.18 3.00 3.12 3.29 3.47 4.27 4.31 4.51 4.58
0.1 of the way from U_2 to Γ: -1.49 -1.37 -0.79 -0.70 -0.50 -0.47 -0.35 -0.31 3.43 3.61 4.03 4.06 4.47 4.65 4.79 4.91
0.2 of the way from U_2 to Γ: -1.52 -1.28 -0.85 -0.71 -0.46 -0.43 -0.34 -0.30 3.35 3.70 4.00 4.03 4.40 4.61 4.76 4.91
0.3 of the way from U_2 to Γ: -1.53 -1.19 -0.89 -0.73 -0.42 -0.38 -0.31 -0.27 3.28 3.78 3.95 3.99 4.29 4.58 4.72 4.91
0.4 of the way from U_2 to Γ: -1.53 -1.08 -0.90 -0.76 -0.40 -0.34 -0.26 -0.22 3.22 3.83 3.87 3.95 4.16 4.57 4.70 4.91
0.5 of the way from U_2 to Γ: -1.52 -0.99 -0.90 -0.77 -0.38 -0.32 -0.20 -0.18 3.17 3.76 3.80 3.98 4.04 4.55 4.67 4.87
0.6 of the way from U_2 to Γ: -1.51 -0.90 -0.87 -0.78 -0.36 -0.31 -0.14 -0.13 3.13 3.65 3.72 3.94 4.04 4.54 4.65 4.79
0.7 of the way from U_2 to Γ: -1.51 -0.84 -0.83 -0.77 -0.34 -0.29 -0.11 -0.08 3.10 3.55 3.65 3.84 4.07 4.53 4.63 4.75
0.8 of the way from U_2 to Γ: -1.51 -0.81 -0.79 -0.76 -0.32 -0.28 -0.09 -0.04 3.09 3.47 3.58 3.77 4.08 4.53 4.61 4.74
0.9 of the way from U_2 to Γ: -1.51 -0.79 -0.77 -0.75 -0.31 -0.26 -0.07 -0.02 3.08 3.42 3.54 3.71 4.08 4.54 4.58 4.75
0.1 of the way from Γ to V_2: -1.51 -0.80 -0.75 -0.74 -0.31 -0.27 -0.11 -0.03 3.08 3.43 3.55 3.73 4.10 4.54 4.56 4.76
0.2 of the way from Γ to V_2: -1.51 -0.84 -0.75 -0.72 -0.34 -0.31 -0.19 -0.08 3.09 3.50 3.58 3.80 4.14 4.51 4.57 4.77
0.3 of the way from Γ to V_2: -1.52 -0.91 -0.74 -0.71 -0.45 -0.36 -0.22 -0.10 3.12 3.55 3.63 3.86 4.18 4.47 4.59 4.79
0.4 of the way from Γ to V_2: -1.50 -1.01 -0.73 -0.69 -0.55 -0.41 -0.20 -0.09 3.17 3.52 3.70 3.91 4.19 4.48 4.60 4.76
0.5 of the way from Γ to V_2: -1.48 -1.12 -0.76 -0.68 -0.58 -0.46 -0.14 -0.05 3.25 3.43 3.72 3.96 4.17 4.51 4.61 4.74
0.6 of the way from Γ to V_2: -1.46 -1.19 -0.79 -0.70 -0.55 -0.47 -0.07 -0.01 3.34 3.38 3.69 3.97 4.13 4.54 4.62 4.77
0.7 of the way from Γ to V_2: -1.40 -1.20 -0.83 -0.74 -0.49 -0.45 -0.03 0.01 3.38 3.45 3.65 3.93 4.09 4.52 4.63 4.71
0.8 of the way from Γ to V_2: -1.32 -1.20 -0.87 -0.79 -0.43 -0.41 -0.02 0.01 3.46 3.53 3.64 3.89 4.06 4.41 4.62 4.70
0.9 of the way from Γ to V_2: -1.24 -1.20 -0.90 -0.84 -0.38 -0.36 -0.03 -0.02 3.52 3.56 3.75 3.87 4.04 4.23 4.61 4.72
The density of states per eV and atom, smeared by 0.1 eV, against the energy in eV from the valence top. An orbital's share counts only what lies in the atoms' spheres. Energies with no states are left out. Columns: total, Si s, Si p, Cl p, Se s, Se p, Se d.
-8.0: 0.23 0.06 0.00 0.03 0.00 0.01 0.00
-7.8: 0.11 0.04 0.00 0.00 0.00 0.02 0.00
-7.6: 0.13 0.04 0.00 0.00 0.01 0.02 0.00
-7.4: 0.09 0.02 0.00 0.00 0.01 0.02 0.00
-7.2: 0.27 0.08 0.00 0.00 0.03 0.05 0.00
-7.0: 0.14 0.04 0.00 0.00 0.02 0.03 0.00
-6.8: 0.06 0.01 0.00 0.00 0.01 0.01 0.00
-6.6: 0.05 0.01 0.00 0.00 0.01 0.01 0.00
-6.4: 0.19 0.04 0.00 0.00 0.03 0.04 0.00
-6.2: 0.27 0.05 0.00 0.00 0.05 0.05 0.00
-6.0: 0.33 0.06 0.01 0.01 0.06 0.06 0.00
-5.8: 0.27 0.01 0.02 0.06 0.01 0.01 0.00
-5.6: 1.29 0.00 0.14 0.40 0.00 0.01 0.00
-5.4: 1.14 0.00 0.13 0.36 0.00 0.01 0.00
-5.2: 0.10 0.00 0.01 0.03 0.00 0.00 0.00
-4.8: 0.03 0.00 0.00 0.00 0.00 0.01 0.00
-4.6: 0.35 0.00 0.05 0.01 0.01 0.10 0.00
-4.4: 0.44 0.00 0.06 0.01 0.01 0.13 0.00
-4.2: 0.25 0.00 0.03 0.01 0.00 0.07 0.00
-4.0: 0.58 0.00 0.05 0.08 0.01 0.12 0.00
-3.8: 1.02 0.00 0.05 0.23 0.01 0.13 0.00
-3.6: 1.22 0.00 0.04 0.35 0.01 0.10 0.00
-3.4: 1.19 0.00 0.05 0.31 0.01 0.14 0.00
-3.2: 1.03 0.00 0.04 0.29 0.01 0.11 0.00
-3.0: 0.84 0.00 0.03 0.26 0.01 0.08 0.00
-2.8: 0.59 0.00 0.01 0.19 0.01 0.05 0.00
-2.6: 1.02 0.00 0.03 0.30 0.01 0.12 0.00
-2.4: 1.82 0.00 0.04 0.63 0.01 0.15 0.00
-2.2: 0.84 0.00 0.03 0.22 0.01 0.14 0.00
-2.0: 0.59 0.00 0.04 0.04 0.01 0.22 0.00
-1.8: 0.59 0.00 0.04 0.02 0.01 0.25 0.00
-1.6: 0.48 0.00 0.03 0.01 0.01 0.21 0.00
-1.4: 0.34 0.00 0.01 0.01 0.00 0.16 0.00
-1.2: 0.28 0.00 0.01 0.00 0.00 0.13 0.00
-1.0: 0.17 0.00 0.00 0.00 0.00 0.08 0.00
-0.8: 0.58 0.00 0.01 0.00 0.00 0.28 0.00
-0.6: 0.53 0.00 0.01 0.00 0.00 0.27 0.00
-0.4: 0.61 0.00 0.00 0.00 0.00 0.32 0.00
-0.2: 0.57 0.00 0.00 0.00 0.00 0.30 0.00
0.0: 0.38 0.00 0.00 0.00 0.00 0.21 0.00
0.2: 0.03 0.00 0.00 0.00 0.00 0.01 0.00
2.8: 0.01 0.00 0.00 0.00 0.00 0.00 0.00
3.0: 0.13 0.02 0.01 0.00 0.00 0.03 0.01
3.2: 0.20 0.03 0.01 0.00 0.00 0.04 0.01
3.4: 0.53 0.07 0.03 0.00 0.01 0.11 0.02
3.6: 0.39 0.05 0.02 0.00 0.01 0.08 0.02
3.8: 0.29 0.05 0.01 0.00 0.01 0.07 0.01
4.0: 0.32 0.04 0.02 0.00 0.01 0.07 0.01
4.2: 0.37 0.03 0.03 0.00 0.02 0.06 0.02
4.4: 0.33 0.04 0.02 0.02 0.01 0.03 0.01
4.6: 0.67 0.11 0.03 0.08 0.01 0.04 0.01
4.8: 0.65 0.06 0.06 0.05 0.01 0.07 0.02
5.0: 0.55 0.02 0.07 0.02 0.01 0.07 0.02
5.2: 0.54 0.01 0.07 0.01 0.02 0.07 0.02
5.4: 0.76 0.01 0.11 0.03 0.02 0.07 0.03
5.6: 0.94 0.01 0.13 0.05 0.02 0.08 0.03
5.8: 0.97 0.01 0.14 0.06 0.01 0.07 0.03
6.0: 0.93 0.01 0.15 0.06 0.01 0.06 0.02
6.2: 0.72 0.00 0.12 0.04 0.01 0.06 0.02
6.4: 0.60 0.00 0.09 0.02 0.01 0.07 0.04
6.6: 0.35 0.00 0.05 0.01 0.00 0.04 0.02
6.8: 0.55 0.01 0.08 0.01 0.01 0.06 0.04
7.0: 0.27 0.00 0.03 0.01 0.00 0.03 0.02
7.2: 0.36 0.00 0.02 0.01 0.00 0.02 0.02
7.4: 0.41 0.00 0.02 0.01 0.01 0.02 0.02
7.6: 0.45 0.00 0.02 0.01 0.01 0.02 0.03
7.8: 0.42 0.00 0.02 0.01 0.00 0.02 0.02
8.0: 0.55 0.00 0.02 0.01 0.00 0.02 0.03
8.2: 0.68 0.00 0.02 0.02 0.01 0.03 0.04
8.4: 0.76 0.00 0.02 0.02 0.01 0.03 0.04
8.6: 0.78 0.00 0.03 0.02 0.01 0.03 0.04
8.8: 1.07 0.00 0.04 0.03 0.01 0.05 0.05
9.0: 1.08 0.00 0.04 0.03 0.01 0.04 0.05
9.2: 0.91 0.00 0.04 0.03 0.01 0.04 0.04
9.4: 1.03 0.00 0.04 0.03 0.01 0.04 0.05
9.6: 0.92 0.00 0.03 0.03 0.01 0.04 0.05

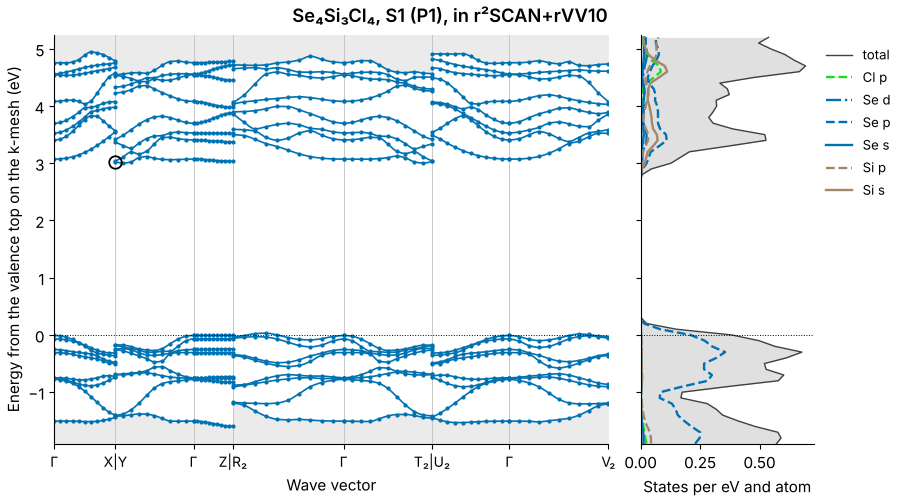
Bands and density of states of S1, in its cell of 22 atoms. The gap is 3.03 eV on the k-mesh, which misses an edge, and 2.97 eV along this path. On the mesh the valence top has most weight on Se p, and the conduction bottom on Se p. Dots are calculated levels and lines join them in order of energy; only 16 bands round the valence top were kept, and any others lie in the grey areas. A ring marks the conduction bottom.

S13, an ordered state of polymorph S9, has 44 atoms in the cell that was calculated.
Its relaxation, from the learned potential's structure, with the volume in Å³/atom, the pressure in GPa, the largest force in eV/Å and the energy in meV/atom above the last step's:
27.627 +0.76 0.200 +1.13
28.183 +0.54 0.199 +0.80
28.109 +0.04 0.019 0.00
Relaxed:
P1; a 6.162, b 12.643, c 16.265, α 98.5, β 90.0, γ 99.2
Si 0.809 0.442 0.767
Si 0.312 0.445 0.883
Si 0.049 0.948 0.334
Si 0.598 0.067 0.086
Si 0.681 0.573 0.646
Si 0.180 0.571 0.531
Si 0.811 0.441 0.266
Si 0.310 0.441 0.381
Si 0.054 0.947 0.819
Si 0.442 0.070 0.588
Si 0.686 0.576 0.148
Si 0.184 0.576 0.033
Se 0.659 0.390 0.636
Se 0.160 0.388 0.500
Se 0.831 0.625 0.777
Se 0.336 0.629 0.914
Se 0.860 0.642 0.539
Se 0.361 0.643 0.654
Se 0.132 0.374 0.760
Se 0.630 0.373 0.874
Se 0.661 0.393 0.135
Se 0.158 0.392 0.001
Se 0.835 0.625 0.280
Se 0.332 0.624 0.412
Se 0.867 0.649 0.043
Se 0.365 0.646 0.156
Se 0.129 0.370 0.258
Se 0.629 0.369 0.372
Cl 0.492 0.905 0.067
Cl 0.884 0.884 0.428
Cl 0.486 0.129 0.197
Cl 0.351 0.905 0.328
Cl 0.885 0.891 0.225
Cl 0.930 0.102 0.090
Cl 0.607 0.130 0.493
Cl 0.073 0.111 0.355
Cl 0.409 0.906 0.569
Cl 0.895 0.884 0.914
Cl 0.611 0.127 0.696
Cl 0.359 0.907 0.813
Cl 0.889 0.886 0.710
Cl 0.143 0.116 0.595
Cl 0.481 0.133 0.993
Cl 0.069 0.110 0.837
Si has 4 Se/Cl at 2.02–2.29 Å.
By those neighbours, the Si polyhedra share corners and edges with one another and form isolated groups and sheets. All the bonds between cations and anions together form isolated groups and sheets.

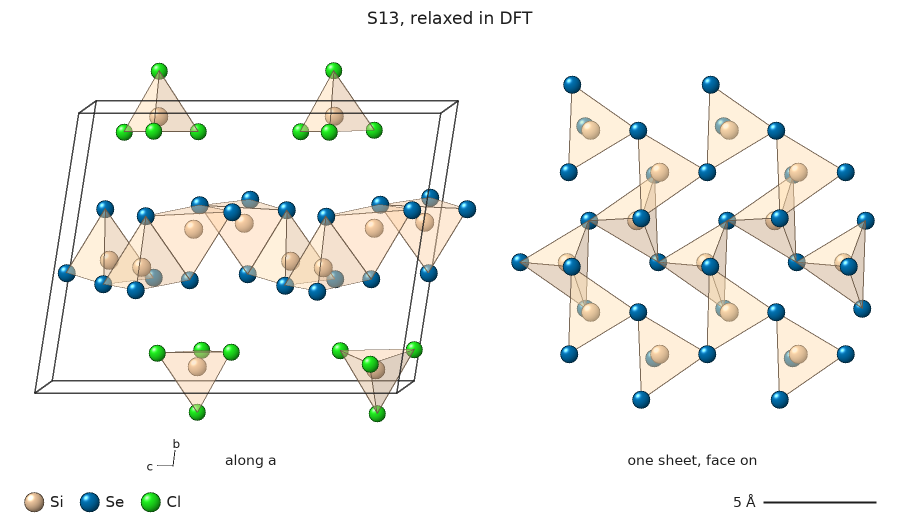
S13, relaxed in DFT, seen along a (left) and as one sheet, face on (right), with its conventional cell outlined. Polyhedra are drawn round Si.

Volume 28.11 Å³/atom. Energy +3.2 meV/atom above DFT's lowest, where the learned potential had +3.4 above its own lowest of these.
On the final k-mesh, 4×2×2, the largest force is 0.045 eV/Å.
The gap is 3.06 eV, and the smallest direct one 3.08 eV.
The valence top lies at k = (0.250, 0.500, 0.000) in the calculated cell's axes, and is 97% Se p, 2-fold degenerate or nearly so. Its inverse masses along x, y and z, as a mean over those bands, are 1.26, 0.03 and 0.72 per electron mass.
The conduction bottom lies at k = (0.500, 0.000, 0.000) in the calculated cell's axes, and is 41% Se p, 28% Si s, 14% Si p, 12% Se d and 5% Se s, 2-fold degenerate or nearly so. Its inverse masses along x, y and z, as a mean over those bands, are 1.97, 0.07 and 1.78 per electron mass.
The relaxation and the bands in r²SCAN+rVV10 took 1796 s on 16 CPU cores (AMD EPYC).
In our DFT code, on that code's own k-mesh, r²SCAN without rVV10 gives a gap of 3.06 eV and the hybrid with 26.7% exact exchange 4.71 eV. That share is 1/ε∞, with ε∞ = 3.75 from r²SCAN's linear response for S1, since this one's own ε∞ wasn't calculated. Adding the shift gives 4.72 eV.
The density of states per eV and atom, smeared by 0.1 eV, against the energy in eV from the valence top. An orbital's share counts only what lies in the atoms' spheres. Energies with no states are left out. Columns: total, Si s, Si p, Cl p, Se s, Se p.
-8.0: 0.23 0.06 0.00 0.03 0.00 0.01
-7.8: 0.14 0.04 0.00 0.00 0.01 0.02
-7.6: 0.10 0.03 0.00 0.00 0.01 0.02
-7.4: 0.11 0.03 0.00 0.00 0.01 0.02
-7.2: 0.22 0.06 0.00 0.00 0.02 0.04
-7.0: 0.18 0.05 0.00 0.00 0.02 0.03
-6.8: 0.05 0.01 0.00 0.00 0.01 0.01
-6.6: 0.04 0.01 0.00 0.00 0.01 0.01
-6.4: 0.18 0.04 0.00 0.00 0.03 0.04
-6.2: 0.28 0.06 0.00 0.00 0.05 0.05
-6.0: 0.34 0.06 0.01 0.01 0.06 0.06
-5.8: 0.31 0.02 0.03 0.07 0.02 0.02
-5.6: 1.26 0.01 0.14 0.38 0.01 0.01
-5.4: 1.08 0.00 0.12 0.34 0.00 0.01
-5.2: 0.15 0.00 0.02 0.05 0.00 0.00
-4.8: 0.02 0.00 0.00 0.00 0.00 0.01
-4.6: 0.34 0.00 0.04 0.01 0.01 0.10
-4.4: 0.45 0.00 0.06 0.01 0.01 0.13
-4.2: 0.22 0.00 0.03 0.01 0.00 0.07
-4.0: 0.56 0.00 0.05 0.07 0.01 0.12
-3.8: 1.04 0.00 0.05 0.24 0.01 0.13
-3.6: 1.13 0.00 0.04 0.32 0.01 0.10
-3.4: 1.18 0.00 0.05 0.31 0.01 0.13
-3.2: 1.08 0.00 0.04 0.31 0.01 0.11
-3.0: 0.89 0.00 0.03 0.28 0.01 0.08
-2.8: 0.69 0.00 0.02 0.21 0.01 0.07
-2.6: 0.94 0.00 0.03 0.29 0.01 0.10
-2.4: 1.63 0.00 0.04 0.54 0.01 0.15
-2.2: 0.99 0.00 0.03 0.29 0.01 0.15
-2.0: 0.57 0.00 0.04 0.05 0.01 0.20
-1.8: 0.61 0.00 0.05 0.02 0.01 0.26
-1.6: 0.50 0.00 0.03 0.01 0.01 0.22
-1.4: 0.41 0.00 0.01 0.01 0.00 0.19
-1.2: 0.18 0.00 0.00 0.00 0.00 0.09
-1.0: 0.21 0.00 0.00 0.00 0.00 0.10
-0.8: 0.56 0.00 0.01 0.00 0.00 0.27
-0.6: 0.58 0.00 0.01 0.00 0.00 0.29
-0.4: 0.59 0.00 0.00 0.00 0.00 0.30
-0.2: 0.58 0.00 0.00 0.00 0.00 0.31
0.0: 0.36 0.00 0.00 0.00 0.00 0.20
0.2: 0.02 0.00 0.00 0.00 0.00 0.01
3.0: 0.09 0.01 0.00 0.00 0.00 0.02
3.2: 0.27 0.04 0.01 0.00 0.00 0.06
3.4: 0.43 0.06 0.03 0.00 0.01 0.09
3.6: 0.41 0.06 0.02 0.00 0.01 0.09
3.8: 0.37 0.05 0.02 0.00 0.01 0.09
4.0: 0.32 0.04 0.02 0.00 0.01 0.07
4.2: 0.24 0.02 0.02 0.00 0.01 0.05
4.4: 0.34 0.04 0.02 0.02 0.01 0.04
4.6: 0.71 0.11 0.04 0.08 0.01 0.05
4.8: 0.72 0.07 0.06 0.05 0.01 0.07
5.0: 0.52 0.02 0.06 0.02 0.01 0.06
5.2: 0.57 0.01 0.08 0.02 0.02 0.06
5.4: 0.80 0.01 0.12 0.03 0.02 0.08
5.6: 0.88 0.01 0.13 0.04 0.01 0.07
5.8: 0.91 0.01 0.14 0.06 0.01 0.06
6.0: 0.91 0.01 0.15 0.06 0.01 0.06
6.2: 0.74 0.00 0.12 0.04 0.01 0.06
6.4: 0.57 0.00 0.08 0.02 0.01 0.06
6.6: 0.43 0.00 0.06 0.01 0.01 0.05

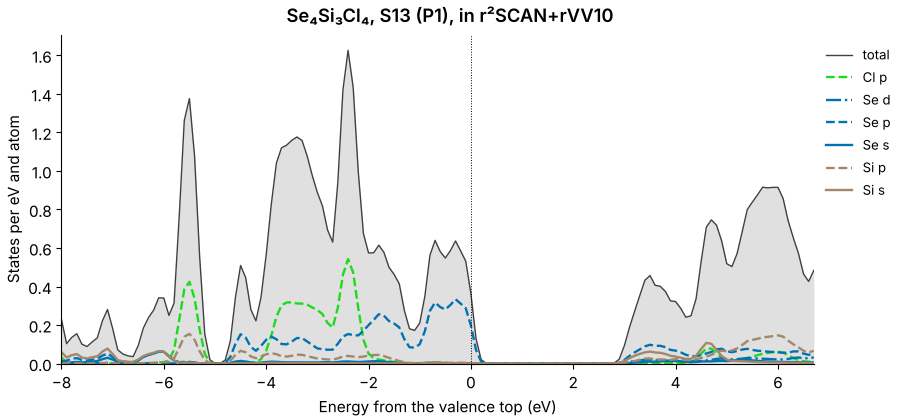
Density of states of S13, smeared by 0.1 eV. The gap on the k-mesh is 3.06 eV. The valence top has most weight on Se p, and the conduction bottom on Se p. No bands along a path were calculated for this cell of 44 atoms.

S16, an ordered state, has 22 atoms in the cell that was calculated.
Relaxed:
P1; a 6.184, b 8.075, c 12.989, α 107.8, β 92.8, γ 90.1
Si 0.477 0.416 0.571
Si 0.977 0.643 0.570
Si 0.415 0.651 0.061
Si 0.749 0.099 0.945
Si 0.288 0.080 0.442
Si 0.789 0.851 0.440
Se 0.344 0.193 0.626
Se 0.851 0.921 0.623
Se 0.420 0.302 0.387
Se 0.917 0.573 0.386
Se 0.437 0.815 0.376
Se 0.940 0.046 0.369
Se 0.826 0.449 0.641
Se 0.326 0.681 0.640
Cl 0.786 0.180 0.108
Cl 0.278 0.887 0.113
Cl 0.894 0.272 0.885
Cl 0.378 0.563 0.897
Cl 0.734 0.670 0.106
Cl 0.269 0.481 0.123
Cl 0.431 0.079 0.899
Cl 0.886 0.863 0.887
Si has 4 Se/Cl at 2.02–2.29 Å.
By those neighbours, the Si polyhedra share corners and edges with one another and form isolated groups and sheets. All the bonds between cations and anions together form isolated groups and sheets.
Volume 28.04 Å³/atom. Energy +3.4 meV/atom above DFT's lowest, where the learned potential had +3.5 above its own lowest of these.
On the final k-mesh, 4×3×2, the largest force is 0.038 eV/Å.
The gap is 3.03 eV, and the smallest direct one 3.13 eV.
The valence top lies at R_2, and is 97% Se p. Its inverse masses along x, y and z are -1.28, 0.45 and 0.05 per electron mass.
The conduction bottom lies at T_2, and is 41% Se p, 28% Si s, 14% Si p, 12% Se d and 5% Se s. Its inverse masses along x, y and z are -2.46, 1.83 and 0.02 per electron mass.
The relaxation and the bands in r²SCAN+rVV10 took 788 s on 16 CPU cores (AMD EPYC).
In our DFT code, on that code's own k-mesh, r²SCAN without rVV10 gives a gap of 3.04 eV and the hybrid with 26.7% exact exchange 4.69 eV. That share is 1/ε∞, with ε∞ = 3.75 from r²SCAN's linear response for S1, since this one's own ε∞ wasn't calculated. Adding the shift gives 4.68 eV.

S2, an ordered state, has 22 atoms in the cell that was calculated.
Its relaxation, from the learned potential's structure, with the volume in Å³/atom, the pressure in GPa, the largest force in eV/Å and the energy in meV/atom above the last step's:
27.268 +0.79 0.190 +1.21
27.817 +0.55 0.191 +0.73
27.830 +0.05 0.021 0.00
Relaxed:
P1; a 6.201, b 7.990, c 12.495, α 89.9, β 81.5, γ 89.9
Si 0.672 0.404 0.443
Si 0.172 0.175 0.445
Si 0.785 0.397 0.946
Si 0.099 0.897 0.072
Si 0.463 0.675 0.576
Si 0.962 0.904 0.579
Se 0.551 0.659 0.393
Se 0.048 0.922 0.395
Se 0.584 0.421 0.626
Se 0.085 0.158 0.629
Se 0.600 0.904 0.650
Se 0.102 0.672 0.649
Se 0.034 0.406 0.372
Se 0.533 0.173 0.372
Cl 0.160 0.895 0.909
Cl 0.654 0.191 0.887
Cl 0.230 0.690 0.131
Cl 0.112 0.395 0.899
Cl 0.655 0.606 0.890
Cl 0.773 0.897 0.121
Cl 0.232 0.104 0.128
Cl 0.720 0.393 0.110
Si has 4 Se/Cl at 2.02–2.29 Å.
By those neighbours, the Si polyhedra share corners and edges with one another and form isolated groups and sheets. All the bonds between cations and anions together form isolated groups and sheets.

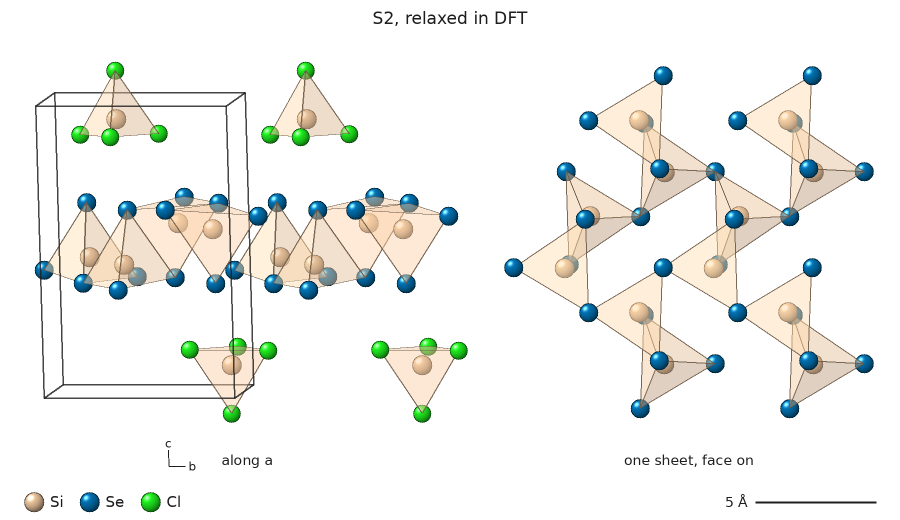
S2, relaxed in DFT, seen along a (left) and as one sheet, face on (right), with its conventional cell outlined. Polyhedra are drawn round Si.

Volume 27.83 Å³/atom. Energy +0.7 meV/atom above DFT's lowest, where the learned potential had +0.8 above its own lowest of these.
On the final k-mesh, 4×3×2, the largest force is 0.043 eV/Å.
The gap is 3.01 eV, and the smallest direct one 3.08 eV.
The valence top lies at k = (0.250, 0.333, 0.500) in the calculated cell's axes, and is 97% Se p. Its inverse masses along x, y and z are 0.49, 0.85 and 0.04 per electron mass.
The conduction bottom lies at T, and is 39% Se p, 27% Si s, 16% Si p, 12% Se d and 6% Se s. Its inverse masses along x, y and z are -2.37, 1.98 and 0.03 per electron mass.
The relaxation and the bands in r²SCAN+rVV10 took 1107 s on 16 CPU cores (Intel(R) Xeon(R) Processor).
In our DFT code, on that code's own k-mesh, r²SCAN without rVV10 gives a gap of 3.05 eV and the hybrid with 26.7% exact exchange 4.70 eV. That share is 1/ε∞, with ε∞ = 3.75 from r²SCAN's linear response for S1, since this one's own ε∞ wasn't calculated. Adding the shift gives 4.66 eV.
The bands nearest the valence top, in eV from it:
Γ: -1.52 -0.79 -0.75 -0.74 -0.29 -0.24 -0.07 -0.02 3.07 3.41 3.52 3.69 4.04 4.55 4.56 4.72
X: -1.43 -1.40 -0.74 -0.73 -0.50 -0.50 -0.34 -0.33 3.53 3.58 4.03 4.04 4.57 4.64 4.74 4.81
Y: -1.44 -1.42 -0.71 -0.68 -0.25 -0.24 -0.18 -0.17 3.01 3.03 3.31 3.37 4.23 4.29 4.52 4.55
Z: -1.61 -0.83 -0.77 -0.73 -0.29 -0.24 -0.07 -0.01 3.07 3.40 3.53 3.88 3.98 4.44 4.63 4.81
R: -1.21 -1.18 -0.89 -0.88 -0.36 -0.35 -0.05 -0.04 3.53 3.55 3.86 3.88 4.03 4.04 4.69 4.73
T: -1.45 -1.42 -0.72 -0.71 -0.25 -0.24 -0.18 -0.17 3.01 3.03 3.38 3.42 4.31 4.33 4.50 4.56
U: -1.46 -1.43 -0.74 -0.73 -0.50 -0.49 -0.34 -0.32 3.47 3.59 4.03 4.05 4.55 4.62 4.83 4.88
V: -1.22 -1.18 -0.90 -0.88 -0.36 -0.34 -0.05 -0.04 3.52 3.57 3.87 3.88 4.03 4.07 4.66 4.73
0.5 of the way from Γ to X: -1.54 -0.98 -0.88 -0.78 -0.36 -0.33 -0.20 -0.17 3.19 3.77 3.79 3.98 4.02 4.59 4.64 4.83
0.5 of the way from Y to Γ: -1.43 -0.94 -0.68 -0.57 -0.47 -0.35 -0.30 -0.27 3.08 3.34 3.47 3.78 4.24 4.40 4.56 4.61
0.5 of the way from Γ to Z: -1.56 -0.80 -0.77 -0.73 -0.29 -0.24 -0.07 -0.01 3.07 3.40 3.53 3.78 4.01 4.49 4.59 4.77
0.5 of the way from R to Γ: -1.49 -1.13 -0.76 -0.69 -0.57 -0.46 -0.13 -0.04 3.25 3.43 3.71 3.98 4.15 4.53 4.60 4.74
0.5 of the way from Γ to T: -1.43 -0.93 -0.68 -0.59 -0.47 -0.35 -0.30 -0.27 3.10 3.33 3.46 3.80 4.29 4.44 4.55 4.61
0.5 of the way from U to Γ: -1.55 -0.98 -0.91 -0.78 -0.36 -0.33 -0.20 -0.18 3.19 3.77 3.79 3.97 4.06 4.57 4.68 4.84
0.5 of the way from Γ to V: -1.48 -1.12 -0.78 -0.68 -0.57 -0.46 -0.13 -0.05 3.23 3.43 3.71 3.98 4.14 4.51 4.64 4.75
The density of states per eV and atom, smeared by 0.1 eV, against the energy in eV from the valence top. An orbital's share counts only what lies in the atoms' spheres. Energies with no states are left out. Columns: total, Si s, Si p, Cl p, Se s, Se p.
-8.0: 0.24 0.06 0.00 0.03 0.00 0.01
-7.8: 0.11 0.04 0.00 0.00 0.00 0.02
-7.6: 0.13 0.04 0.00 0.00 0.01 0.02
-7.4: 0.09 0.03 0.00 0.00 0.01 0.02
-7.2: 0.27 0.08 0.00 0.00 0.03 0.05
-7.0: 0.14 0.04 0.00 0.00 0.02 0.03
-6.8: 0.06 0.01 0.00 0.00 0.01 0.01
-6.6: 0.05 0.01 0.00 0.00 0.01 0.01
-6.4: 0.19 0.04 0.00 0.00 0.03 0.04
-6.2: 0.28 0.06 0.00 0.00 0.05 0.05
-6.0: 0.33 0.06 0.01 0.01 0.06 0.06
-5.8: 0.27 0.01 0.02 0.06 0.01 0.01
-5.6: 1.30 0.00 0.14 0.40 0.00 0.01
-5.4: 1.13 0.00 0.13 0.36 0.00 0.01
-5.2: 0.10 0.00 0.01 0.03 0.00 0.00
-4.8: 0.03 0.00 0.00 0.00 0.00 0.01
-4.6: 0.35 0.00 0.05 0.01 0.01 0.10
-4.4: 0.44 0.00 0.06 0.01 0.01 0.13
-4.2: 0.25 0.00 0.03 0.01 0.00 0.07
-4.0: 0.56 0.00 0.04 0.08 0.01 0.11
-3.8: 1.02 0.00 0.05 0.23 0.01 0.13
-3.6: 1.20 0.00 0.04 0.34 0.01 0.10
-3.4: 1.20 0.00 0.05 0.31 0.01 0.14
-3.2: 1.04 0.00 0.04 0.29 0.01 0.12
-3.0: 0.87 0.00 0.03 0.27 0.01 0.08
-2.8: 0.61 0.00 0.02 0.20 0.00 0.05
-2.6: 1.01 0.00 0.03 0.29 0.01 0.13
-2.4: 1.78 0.00 0.04 0.62 0.01 0.15
-2.2: 0.85 0.00 0.03 0.23 0.01 0.14
-2.0: 0.60 0.00 0.04 0.04 0.01 0.22
-1.8: 0.61 0.00 0.05 0.02 0.01 0.26
-1.6: 0.47 0.00 0.03 0.01 0.01 0.21
-1.4: 0.33 0.00 0.01 0.00 0.00 0.15
-1.2: 0.27 0.00 0.00 0.00 0.00 0.13
-1.0: 0.18 0.00 0.00 0.00 0.00 0.08
-0.8: 0.59 0.00 0.01 0.00 0.00 0.29
-0.6: 0.51 0.00 0.01 0.00 0.00 0.26
-0.4: 0.61 0.00 0.00 0.00 0.00 0.32
-0.2: 0.57 0.00 0.00 0.00 0.00 0.30
0.0: 0.39 0.00 0.00 0.00 0.00 0.21
0.2: 0.02 0.00 0.00 0.00 0.00 0.01
2.8: 0.01 0.00 0.00 0.00 0.00 0.00
3.0: 0.13 0.02 0.01 0.00 0.00 0.03
3.2: 0.21 0.03 0.01 0.00 0.00 0.04
3.4: 0.54 0.07 0.03 0.00 0.01 0.11
3.6: 0.38 0.05 0.02 0.00 0.01 0.08
3.8: 0.29 0.05 0.01 0.00 0.01 0.07
4.0: 0.32 0.04 0.02 0.00 0.01 0.07
4.2: 0.38 0.03 0.03 0.01 0.02 0.06
4.4: 0.30 0.04 0.02 0.02 0.01 0.03
4.6: 0.70 0.11 0.03 0.08 0.01 0.04
4.8: 0.64 0.06 0.06 0.05 0.01 0.07
5.0: 0.56 0.02 0.07 0.02 0.01 0.07
5.2: 0.58 0.01 0.08 0.02 0.02 0.07
5.4: 0.81 0.01 0.12 0.03 0.02 0.07
5.6: 0.88 0.01 0.13 0.04 0.01 0.07
5.8: 0.89 0.01 0.13 0.05 0.01 0.06
6.0: 0.90 0.01 0.15 0.06 0.01 0.06
6.2: 0.77 0.01 0.12 0.05 0.01 0.06
6.4: 0.60 0.00 0.09 0.02 0.01 0.07
6.6: 0.35 0.00 0.05 0.01 0.00 0.04
6.8: 0.59 0.01 0.09 0.01 0.01 0.07
7.0: 0.24 0.00 0.03 0.01 0.00 0.02
7.2: 0.34 0.00 0.02 0.01 0.00 0.02

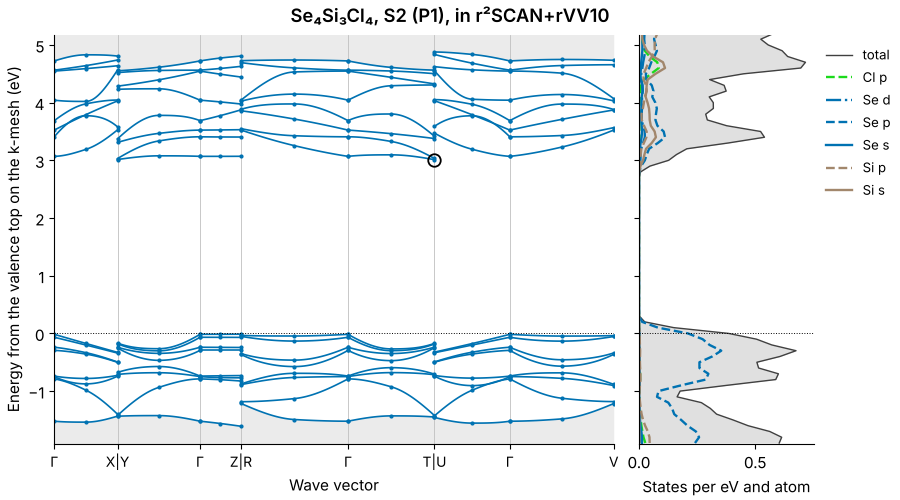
Bands and density of states of S2, in its cell of 22 atoms. The gap is 3.01 eV and indirect. The valence top lies at k = (0.25, 0.33, 0.50) in the calculated cell's axes with most weight on Se p, and the conduction bottom at T with most on Se p. Dots are calculated levels and lines join them in order of energy; only 16 bands round the valence top were kept, and any others lie in the grey areas. A ring marks the conduction bottom.

S3, an ordered state of polymorph S1, has 22 atoms in the cell that was calculated.
Its relaxation, from the learned potential's structure, with the volume in Å³/atom, the pressure in GPa, the largest force in eV/Å and the energy in meV/atom above the last step's:
27.297 +0.78 0.192 +1.17
27.847 +0.54 0.191 +0.74
27.823 +0.05 0.022 0.00
Relaxed:
P1; a 6.186, b 8.032, c 12.476, α 81.6, β 86.7, γ 90.0
Si 0.328 0.528 0.564
Si 0.828 0.758 0.563
Si 0.489 0.647 0.057
Si 0.853 0.169 0.934
Si 0.173 0.288 0.430
Si 0.672 0.059 0.430
Se 0.188 0.262 0.614
Se 0.684 0.998 0.614
Se 0.313 0.553 0.380
Se 0.816 0.819 0.379
Se 0.340 0.074 0.358
Se 0.840 0.306 0.360
Se 0.661 0.511 0.635
Se 0.159 0.741 0.636
Cl 0.853 0.131 0.098
Cl 0.335 0.839 0.117
Cl 0.006 0.389 0.876
Cl 0.797 0.636 0.104
Cl 0.335 0.427 0.114
Cl 0.544 0.179 0.888
Cl 0.007 0.977 0.874
Cl 0.490 0.685 0.893
Si has 4 Se/Cl at 2.02–2.29 Å.
By those neighbours, the Si polyhedra share corners and edges with one another and form isolated groups and sheets. All the bonds between cations and anions together form isolated groups and sheets.

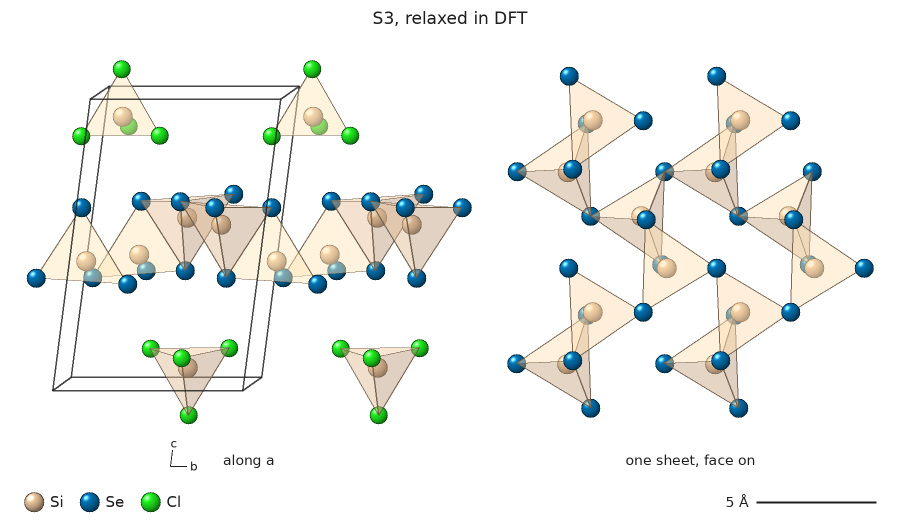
S3, relaxed in DFT, seen along a (left) and as one sheet, face on (right), with its conventional cell outlined. Polyhedra are drawn round Si.

Volume 27.82 Å³/atom. Energy +0.8 meV/atom above DFT's lowest, where the learned potential had +0.8 above its own lowest of these.
On the final k-mesh, 4×3×2, the largest force is 0.044 eV/Å.
The gap is 3.04 eV, and the smallest direct one 3.08 eV.
The valence top lies at k = (-0.250, 0.333, 0.500) in the calculated cell's axes, and is 97% Se p. Its inverse masses along x, y and z are 0.38, 0.88 and 0.03 per electron mass.
The conduction bottom lies at Y, and is 40% Se p, 27% Si s, 15% Si p, 12% Se d and 5% Se s. Its inverse masses along x, y and z are -3.11, 1.93 and -0.02 per electron mass.
The relaxation and the bands in r²SCAN+rVV10 took 942 s on 16 CPU cores (Intel(R) Xeon(R) Processor).
In our DFT code, on that code's own k-mesh, r²SCAN without rVV10 gives a gap of 3.04 eV and the hybrid with 26.7% exact exchange 4.69 eV. That share is 1/ε∞, with ε∞ = 3.75 from r²SCAN's linear response for S1, since this one's own ε∞ wasn't calculated. Adding the shift gives 4.69 eV.
The bands nearest the valence top, in eV from it:
Γ: -1.52 -0.78 -0.76 -0.75 -0.31 -0.24 -0.06 -0.01 3.07 3.40 3.53 3.70 4.03 4.55 4.59 4.81
X: -1.42 -1.41 -0.74 -0.72 -0.51 -0.49 -0.34 -0.30 3.54 3.57 4.02 4.09 4.61 4.65 4.74 4.77
Y: -1.44 -1.43 -0.69 -0.69 -0.26 -0.25 -0.18 -0.17 3.04 3.05 3.34 3.43 4.25 4.32 4.54 4.58
Z: -1.60 -0.83 -0.76 -0.74 -0.31 -0.24 -0.06 -0.01 3.07 3.39 3.53 3.89 4.02 4.45 4.64 4.74
R_2: -1.20 -1.18 -0.89 -0.87 -0.35 -0.35 -0.04 -0.03 3.49 3.60 3.87 3.90 4.04 4.07 4.65 4.73
T_2: -1.46 -1.44 -0.69 -0.67 -0.27 -0.24 -0.18 -0.17 3.04 3.05 3.33 3.42 4.28 4.31 4.49 4.55
U_2: -1.44 -1.41 -0.73 -0.73 -0.51 -0.50 -0.34 -0.31 3.51 3.54 4.05 4.08 4.50 4.66 4.81 4.89
V_2: -1.21 -1.19 -0.89 -0.86 -0.35 -0.34 -0.04 -0.02 3.50 3.60 3.87 3.89 4.03 4.08 4.63 4.76
0.5 of the way from Γ to X: -1.52 -0.98 -0.88 -0.78 -0.37 -0.31 -0.20 -0.17 3.19 3.77 3.81 3.95 4.04 4.61 4.71 4.84
0.5 of the way from Y to Γ: -1.42 -0.93 -0.68 -0.57 -0.47 -0.35 -0.31 -0.28 3.08 3.35 3.48 3.81 4.28 4.44 4.54 4.64
0.5 of the way from Γ to Z: -1.55 -0.80 -0.77 -0.75 -0.31 -0.24 -0.06 -0.01 3.07 3.40 3.53 3.79 4.03 4.51 4.61 4.77
0.5 of the way from R_2 to Γ: -1.47 -1.12 -0.77 -0.66 -0.56 -0.46 -0.14 -0.05 3.22 3.45 3.73 3.95 4.19 4.49 4.68 4.75
0.5 of the way from Γ to T_2: -1.42 -0.94 -0.67 -0.55 -0.48 -0.35 -0.31 -0.28 3.07 3.35 3.48 3.80 4.30 4.46 4.55 4.60
0.5 of the way from U_2 to Γ: -1.53 -0.98 -0.90 -0.77 -0.37 -0.31 -0.20 -0.17 3.17 3.76 3.81 3.97 4.07 4.57 4.66 4.83
0.5 of the way from Γ to V_2: -1.48 -1.13 -0.78 -0.67 -0.55 -0.47 -0.13 -0.05 3.21 3.46 3.71 3.98 4.18 4.55 4.60 4.80
The density of states per eV and atom, smeared by 0.1 eV, against the energy in eV from the valence top. An orbital's share counts only what lies in the atoms' spheres. Energies with no states are left out. Columns: total, Si s, Si p, Cl p, Se s, Se p.
-8.0: 0.24 0.06 0.00 0.03 0.00 0.01
-7.8: 0.11 0.04 0.00 0.00 0.00 0.02
-7.6: 0.13 0.04 0.00 0.00 0.01 0.02
-7.4: 0.09 0.02 0.00 0.00 0.01 0.02
-7.2: 0.27 0.07 0.00 0.00 0.03 0.05
-7.0: 0.14 0.04 0.00 0.00 0.02 0.03
-6.8: 0.06 0.01 0.00 0.00 0.01 0.01
-6.6: 0.05 0.01 0.00 0.00 0.01 0.01
-6.4: 0.19 0.04 0.00 0.00 0.03 0.04
-6.2: 0.27 0.05 0.00 0.00 0.05 0.05
-6.0: 0.34 0.06 0.01 0.01 0.06 0.06
-5.8: 0.26 0.01 0.02 0.06 0.01 0.01
-5.6: 1.27 0.00 0.14 0.39 0.00 0.01
-5.4: 1.16 0.00 0.13 0.36 0.00 0.01
-5.2: 0.11 0.00 0.01 0.04 0.00 0.00
-4.8: 0.03 0.00 0.00 0.00 0.00 0.01
-4.6: 0.34 0.00 0.04 0.01 0.01 0.10
-4.4: 0.45 0.00 0.06 0.01 0.01 0.14
-4.2: 0.25 0.00 0.03 0.01 0.00 0.07
-4.0: 0.56 0.00 0.04 0.07 0.01 0.11
-3.8: 1.01 0.00 0.05 0.23 0.01 0.13
-3.6: 1.21 0.00 0.04 0.35 0.01 0.10
-3.4: 1.19 0.00 0.05 0.31 0.01 0.14
-3.2: 1.03 0.00 0.04 0.29 0.01 0.12
-3.0: 0.87 0.00 0.03 0.27 0.01 0.08
-2.8: 0.62 0.00 0.02 0.20 0.01 0.05
-2.6: 0.99 0.00 0.03 0.29 0.01 0.12
-2.4: 1.78 0.00 0.04 0.61 0.01 0.15
-2.2: 0.88 0.00 0.03 0.24 0.01 0.14
-2.0: 0.59 0.00 0.04 0.05 0.01 0.21
-1.8: 0.60 0.00 0.04 0.02 0.01 0.25
-1.6: 0.49 0.00 0.03 0.01 0.01 0.22
-1.4: 0.35 0.00 0.01 0.01 0.00 0.16
-1.2: 0.27 0.00 0.01 0.00 0.00 0.13
-1.0: 0.17 0.00 0.00 0.00 0.00 0.08
-0.8: 0.57 0.00 0.01 0.00 0.00 0.28
-0.6: 0.54 0.00 0.01 0.00 0.00 0.27
-0.4: 0.62 0.00 0.00 0.00 0.00 0.32
-0.2: 0.56 0.00 0.00 0.00 0.00 0.29
0.0: 0.39 0.00 0.00 0.00 0.00 0.22
0.2: 0.03 0.00 0.00 0.00 0.00 0.01
3.0: 0.12 0.02 0.01 0.00 0.00 0.02
3.2: 0.20 0.03 0.01 0.00 0.00 0.04
3.4: 0.52 0.07 0.03 0.00 0.01 0.11
3.6: 0.39 0.05 0.02 0.00 0.01 0.08
3.8: 0.29 0.05 0.01 0.00 0.01 0.07
4.0: 0.32 0.04 0.02 0.00 0.01 0.07
4.2: 0.36 0.03 0.03 0.00 0.02 0.06
4.4: 0.33 0.04 0.02 0.02 0.01 0.04
4.6: 0.67 0.11 0.03 0.08 0.01 0.04
4.8: 0.65 0.06 0.06 0.05 0.01 0.07
5.0: 0.56 0.02 0.07 0.02 0.01 0.07
5.2: 0.57 0.01 0.08 0.01 0.02 0.07
5.4: 0.76 0.01 0.11 0.03 0.02 0.07
5.6: 0.93 0.01 0.13 0.05 0.02 0.08
5.8: 0.90 0.01 0.13 0.05 0.01 0.06
6.0: 0.93 0.01 0.15 0.06 0.01 0.06
6.2: 0.73 0.00 0.12 0.04 0.01 0.06
6.4: 0.60 0.00 0.09 0.02 0.01 0.07
6.6: 0.37 0.00 0.05 0.01 0.00 0.04
6.8: 0.56 0.00 0.08 0.01 0.01 0.06
7.0: 0.27 0.00 0.03 0.01 0.00 0.03
7.2: 0.33 0.00 0.02 0.01 0.00 0.02
7.4: 0.40 0.00 0.02 0.01 0.01 0.02

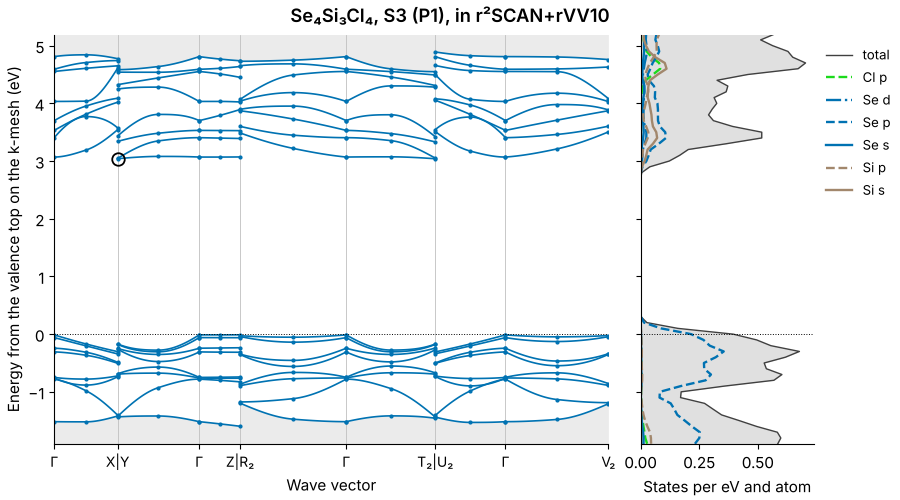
Bands and density of states of S3, in its cell of 22 atoms. The gap is 3.04 eV and indirect. The valence top lies at k = (-0.25, 0.33, 0.50) in the calculated cell's axes with most weight on Se p, and the conduction bottom at Y with most on Se p. Dots are calculated levels and lines join them in order of energy; only 16 bands round the valence top were kept, and any others lie in the grey areas. A ring marks the conduction bottom.

S37, an ordered state, has 11 atoms in the cell that was calculated.
Relaxed:
P1; a 5.826, b 6.302, c 10.163, α 82.0, β 73.4, γ 62.5
Si 0.345 0.500 0.273
Si 0.846 0.500 0.273
Si 0.385 0.999 0.773
Se 0.157 0.555 0.095
Se 0.769 0.196 0.230
Se 0.034 0.446 0.450
Se 0.422 0.805 0.316
Cl 0.350 0.721 0.718
Cl 0.017 0.277 0.827
Cl 0.556 0.903 0.933
Cl 0.619 0.097 0.613
Si has 4 Se/Cl at 2.02–2.28 Å.
By those neighbours, the Si polyhedra share edges with one another and form isolated groups and chains. All the bonds between cations and anions together form isolated groups and chains.
Volume 28.84 Å³/atom. Energy +10.4 meV/atom above DFT's lowest, where the learned potential had +8.2 above its own lowest of these.
On the final k-mesh, 5×4×3, the largest force is 0.016 eV/Å.
The gap is 2.71 eV, and the smallest direct one 2.72 eV.
The valence top lies at Y, and is 99% Se p. Its inverse masses along x, y and z are 1.06, 0.45 and 0.01 per electron mass.
The conduction bottom lies at k = (-0.200, 0.500, 0.333) in the calculated cell's axes, and is 45% Se p, 38% Si s, 10% Se d and 5% Si p. Its inverse masses along x, y and z are 0.69, 1.33 and 0.07 per electron mass.
The relaxation and the bands in r²SCAN+rVV10 took 1460 s on 16 CPU cores (Intel(R) Xeon(R) Processor).
In our DFT code, on that code's own k-mesh, r²SCAN without rVV10 gives a gap of 2.73 eV and the hybrid with 26.7% exact exchange 4.41 eV. That share is 1/ε∞, with ε∞ = 3.75 from r²SCAN's linear response for S1, since this one's own ε∞ wasn't calculated. Adding the shift gives 4.38 eV.

S39, an ordered state, has 22 atoms in the cell that was calculated.
Relaxed:
C2/m; a 12.303, b 17.005, c 5.912, α 90.0, β 96.7, γ 90.0
Si 4i 0.312 0.000 0.841
Si 4g 0.500 0.306 0.000
Si 4h 0.500 0.693 0.500
Se 8j 0.604 0.623 0.275
Se 8j 0.394 0.763 0.224
Cl 4i 0.146 0.000 0.785
Cl 8j 0.369 0.902 0.700
Cl 4i 0.360 0.000 0.178
Si has 4 Se/Cl at 2.01–2.29 Å.
By those neighbours, the Si polyhedra share edges with one another and form isolated groups and chains. All the bonds between cations and anions together form isolated groups and chains.
Volume 27.92 Å³/atom. Energy +9.5 meV/atom above DFT's lowest, where the learned potential had +8.6 above its own lowest of these.
On the final k-mesh, 4×3×3, the largest force is 0.068 eV/Å.
The gap is 2.79 eV, and the smallest direct one 3.03 eV.
The valence top lies at Γ, and is 99% Se p. Its inverse masses along x, y and z are 0.32, 0.49 and 1.00 per electron mass.
The conduction bottom lies at 0.5 of the way from A to Γ, and is 47% Se p, 36% Si s, 8% Se d and 3% Si p. Its inverse masses along x, y and z are 0.37, 0.90 and 0.72 per electron mass.
The relaxation and the bands in r²SCAN+rVV10 took 733 s on 16 CPU cores (Intel(R) Xeon(R) Processor).
In our DFT code, on that code's own k-mesh, r²SCAN without rVV10 gives a gap of 2.75 eV and the hybrid with 26.7% exact exchange 4.42 eV. That share is 1/ε∞, with ε∞ = 3.75 from r²SCAN's linear response for S1, since this one's own ε∞ wasn't calculated. Adding the shift gives 4.45 eV.

S4, an ordered state, has 22 atoms in the cell that was calculated.
Its relaxation, from the learned potential's structure, with the volume in Å³/atom, the pressure in GPa, the largest force in eV/Å and the energy in meV/atom above the last step's:
27.322 +0.79 0.189 +1.24
27.872 +0.55 0.188 +0.79
27.864 +0.06 0.016 0.00
Relaxed:
P1; a 6.195, b 7.998, c 12.607, α 97.8, β 97.8, γ 90.0
Si 0.532 0.463 0.565
Si 0.033 0.692 0.566
Si 0.619 0.574 0.062
Si 0.236 0.052 0.936
Si 0.325 0.163 0.433
Si 0.825 0.934 0.432
Se 0.408 0.222 0.617
Se 0.908 0.957 0.615
Se 0.450 0.404 0.382
Se 0.950 0.669 0.383
Se 0.464 0.916 0.362
Se 0.966 0.149 0.360
Se 0.892 0.477 0.638
Se 0.393 0.710 0.636
Cl 0.267 0.088 0.100
Cl 0.786 0.793 0.118
Cl 0.074 0.246 0.878
Cl 0.587 0.539 0.899
Cl 0.781 0.379 0.120
Cl 0.320 0.587 0.110
Cl 0.535 0.039 0.888
Cl 0.069 0.833 0.880
Si has 4 Se/Cl at 2.02–2.29 Å.
By those neighbours, the Si polyhedra share corners and edges with one another and form isolated groups and sheets. All the bonds between cations and anions together form isolated groups and sheets.

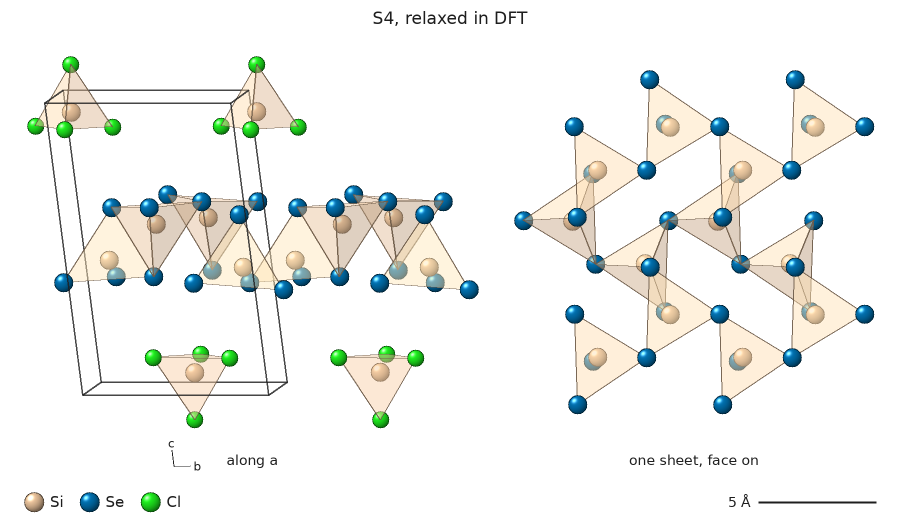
S4, relaxed in DFT, seen along a (left) and as one sheet, face on (right), with its conventional cell outlined. Polyhedra are drawn round Si.

Volume 27.86 Å³/atom. Energy +1.0 meV/atom above DFT's lowest, where the learned potential had +1.2 above its own lowest of these.
On the final k-mesh, 4×3×2, the largest force is 0.038 eV/Å.
The gap is 3.01 eV, and the smallest direct one 3.11 eV.
The valence top lies at k = (-0.250, 0.333, 0.000) in the calculated cell's axes, and is 97% Se p. Its inverse masses along x, y and z are 0.64, 0.87 and 0.06 per electron mass.
The conduction bottom lies at Y, and is 40% Se p, 28% Si s, 15% Si p, 12% Se d and 5% Se s, 2-fold degenerate or nearly so. Its inverse masses along x, y and z, as a mean over those bands, are 2.28, 1.98 and 0.02 per electron mass.
The relaxation and the bands in r²SCAN+rVV10 took 969 s on 16 CPU cores (Intel(R) Xeon(R) Processor @ 2.80GHz).
In our DFT code, on that code's own k-mesh, r²SCAN without rVV10 gives a gap of 3.05 eV and the hybrid with 26.7% exact exchange 4.71 eV. That share is 1/ε∞, with ε∞ = 3.75 from r²SCAN's linear response for S1, since this one's own ε∞ wasn't calculated. Adding the shift gives 4.67 eV.
The bands nearest the valence top, in eV from it:
Γ: -1.54 -0.78 -0.78 -0.73 -0.28 -0.24 -0.06 -0.03 3.08 3.42 3.54 3.68 4.02 4.55 4.61 4.72
X: -1.43 -1.42 -0.75 -0.72 -0.52 -0.50 -0.35 -0.29 3.53 3.64 4.00 4.07 4.55 4.59 4.74 4.76
Y: -1.46 -1.45 -0.72 -0.68 -0.27 -0.23 -0.18 -0.17 3.02 3.02 3.33 3.39 4.28 4.33 4.49 4.59
Z: -1.62 -0.82 -0.77 -0.75 -0.29 -0.24 -0.07 -0.03 3.10 3.41 3.53 3.89 4.04 4.44 4.47 4.85
R_2: -1.25 -1.19 -0.92 -0.87 -0.37 -0.34 -0.06 -0.03 3.49 3.59 3.87 3.88 4.01 4.06 4.58 4.77
T_2: -1.47 -1.43 -0.73 -0.71 -0.26 -0.22 -0.18 -0.17 3.02 3.02 3.30 3.41 4.29 4.30 4.47 4.53
U_2: -1.45 -1.41 -0.74 -0.72 -0.53 -0.50 -0.35 -0.30 3.47 3.60 4.03 4.08 4.46 4.64 4.78 4.95
V_2: -1.25 -1.17 -0.91 -0.87 -0.37 -0.34 -0.06 -0.03 3.48 3.60 3.86 3.88 4.01 4.08 4.66 4.78
0.5 of the way from Γ to X: -1.54 -0.98 -0.88 -0.79 -0.36 -0.31 -0.21 -0.17 3.21 3.77 3.82 3.98 4.00 4.57 4.65 4.87
0.5 of the way from Y to Γ: -1.45 -0.93 -0.69 -0.58 -0.47 -0.35 -0.32 -0.26 3.08 3.33 3.47 3.80 4.27 4.42 4.53 4.59
0.5 of the way from Γ to Z: -1.57 -0.80 -0.77 -0.74 -0.29 -0.24 -0.07 -0.03 3.09 3.41 3.54 3.78 4.03 4.50 4.52 4.79
0.5 of the way from R_2 to Γ: -1.51 -1.13 -0.77 -0.69 -0.55 -0.48 -0.13 -0.05 3.22 3.44 3.69 3.97 4.18 4.53 4.54 4.75
0.5 of the way from Γ to T_2: -1.44 -0.93 -0.69 -0.59 -0.47 -0.35 -0.31 -0.26 3.08 3.33 3.47 3.80 4.23 4.44 4.52 4.62
0.5 of the way from U_2 to Γ: -1.55 -0.98 -0.90 -0.78 -0.37 -0.31 -0.21 -0.17 3.19 3.77 3.82 3.98 4.03 4.57 4.60 4.87
0.5 of the way from Γ to V_2: -1.50 -1.13 -0.77 -0.67 -0.59 -0.43 -0.14 -0.05 3.23 3.42 3.74 3.95 4.13 4.45 4.67 4.79
The density of states per eV and atom, smeared by 0.1 eV, against the energy in eV from the valence top. An orbital's share counts only what lies in the atoms' spheres. Energies with no states are left out. Columns: total, Si s, Si p, Cl p, Se s, Se p.
-8.0: 0.19 0.05 0.00 0.02 0.00 0.01
-7.8: 0.11 0.04 0.00 0.00 0.00 0.02
-7.6: 0.13 0.04 0.00 0.00 0.01 0.02
-7.4: 0.09 0.03 0.00 0.00 0.01 0.02
-7.2: 0.27 0.08 0.00 0.00 0.03 0.05
-7.0: 0.13 0.04 0.00 0.00 0.02 0.02
-6.8: 0.06 0.01 0.00 0.00 0.01 0.01
-6.6: 0.05 0.01 0.00 0.00 0.01 0.01
-6.4: 0.19 0.04 0.00 0.00 0.04 0.04
-6.2: 0.28 0.06 0.00 0.00 0.05 0.05
-6.0: 0.32 0.06 0.01 0.01 0.06 0.06
-5.8: 0.32 0.01 0.03 0.08 0.01 0.01
-5.6: 1.40 0.00 0.16 0.43 0.01 0.01
-5.4: 1.01 0.00 0.12 0.32 0.00 0.00
-5.2: 0.07 0.00 0.01 0.02 0.00 0.00
-4.8: 0.04 0.00 0.00 0.00 0.00 0.01
-4.6: 0.37 0.00 0.05 0.01 0.01 0.11
-4.4: 0.42 0.00 0.06 0.01 0.01 0.13
-4.2: 0.28 0.00 0.03 0.01 0.00 0.08
-4.0: 0.59 0.00 0.04 0.09 0.01 0.11
-3.8: 1.01 0.00 0.05 0.24 0.01 0.12
-3.6: 1.23 0.00 0.04 0.35 0.01 0.11
-3.4: 1.16 0.00 0.05 0.30 0.01 0.14
-3.2: 1.03 0.00 0.04 0.29 0.01 0.12
-3.0: 0.86 0.00 0.03 0.27 0.01 0.08
-2.8: 0.58 0.00 0.01 0.19 0.01 0.05
-2.6: 1.15 0.00 0.03 0.35 0.01 0.13
-2.4: 1.69 0.00 0.04 0.58 0.01 0.15
-2.2: 0.80 0.00 0.03 0.21 0.01 0.14
-2.0: 0.61 0.00 0.05 0.04 0.01 0.22
-1.8: 0.62 0.00 0.05 0.02 0.01 0.26
-1.6: 0.48 0.00 0.03 0.01 0.01 0.21
-1.4: 0.33 0.00 0.01 0.00 0.00 0.15
-1.2: 0.25 0.00 0.00 0.00 0.00 0.12
-1.0: 0.18 0.00 0.00 0.00 0.00 0.09
-0.8: 0.60 0.00 0.01 0.00 0.00 0.29
-0.6: 0.51 0.00 0.01 0.00 0.00 0.26
-0.4: 0.60 0.00 0.00 0.00 0.00 0.31
-0.2: 0.57 0.00 0.00 0.00 0.00 0.30
0.0: 0.39 0.00 0.00 0.00 0.00 0.21
0.2: 0.02 0.00 0.00 0.00 0.00 0.01
2.8: 0.01 0.00 0.00 0.00 0.00 0.00
3.0: 0.12 0.02 0.01 0.00 0.00 0.02
3.2: 0.21 0.03 0.01 0.00 0.00 0.04
3.4: 0.54 0.07 0.03 0.00 0.01 0.11
3.6: 0.37 0.05 0.02 0.00 0.01 0.08
3.8: 0.28 0.04 0.01 0.00 0.01 0.07
4.0: 0.32 0.04 0.02 0.00 0.01 0.07
4.2: 0.37 0.03 0.03 0.01 0.01 0.06
4.4: 0.40 0.05 0.02 0.03 0.01 0.04
4.6: 0.63 0.10 0.03 0.07 0.01 0.04
4.8: 0.57 0.05 0.05 0.04 0.01 0.06
5.0: 0.60 0.02 0.07 0.02 0.01 0.07
5.2: 0.67 0.02 0.09 0.02 0.02 0.07
5.4: 0.80 0.01 0.11 0.03 0.02 0.07
5.6: 0.91 0.01 0.13 0.05 0.02 0.07
5.8: 0.88 0.01 0.14 0.05 0.01 0.06
6.0: 0.89 0.01 0.14 0.06 0.01 0.06
6.2: 0.77 0.00 0.12 0.05 0.01 0.06
6.4: 0.56 0.00 0.08 0.02 0.01 0.06
6.6: 0.35 0.00 0.05 0.01 0.00 0.04
6.8: 0.55 0.00 0.08 0.01 0.01 0.06
7.0: 0.25 0.00 0.03 0.01 0.00 0.02
7.2: 0.28 0.00 0.02 0.01 0.00 0.02
7.4: 0.37 0.00 0.02 0.01 0.00 0.02

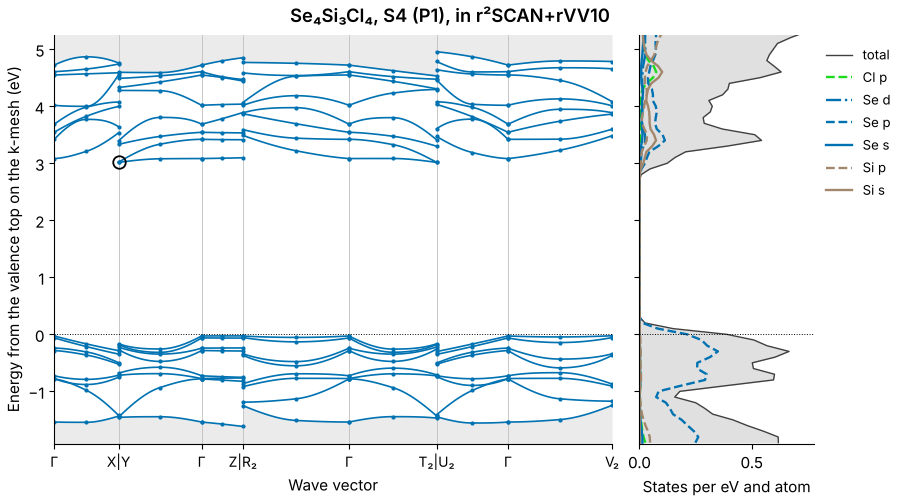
Bands and density of states of S4, in its cell of 22 atoms. The gap is 3.01 eV and indirect. The valence top lies at k = (-0.25, 0.33, 0.00) in the calculated cell's axes with most weight on Se p, and the conduction bottom at Y with most on Se p. Dots are calculated levels and lines join them in order of energy; only 16 bands round the valence top were kept, and any others lie in the grey areas. A ring marks the conduction bottom.

S42, an ordered state, has 22 atoms in the cell that was calculated.
Relaxed:
C2/c; a 10.838, b 20.052, c 5.802, α 90.0, β 90.1, γ 90.0
Si 8f 0.250 0.000 0.791
Si 4e 0.000 0.750 0.750
Se 8f 0.138 0.563 0.459
Se 8f 0.363 0.563 0.959
Cl 8f 0.109 0.807 0.548
Cl 8f 0.109 0.692 0.952
Si has 4 Se/Cl at 2.02–2.28 Å.
By those neighbours, the Si polyhedra share edges with one another and form isolated groups and chains. All the bonds between cations and anions together form isolated groups and chains.
Volume 28.66 Å³/atom. Energy +11.4 meV/atom above DFT's lowest, where the learned potential had +8.9 above its own lowest of these.
On the final k-mesh, 4×3×3, the largest force is 0.079 eV/Å.
The gap is 2.66 eV, and the smallest direct one 2.72 eV.
The valence top lies at Y, and is 99% Se p. Its inverse masses along x, y and z are 0.39, 0.15 and 0.60 per electron mass.
The conduction bottom lies at 0.5 of the way from Y to M, and is 46% Se p, 36% Si s, 10% Se d and 6% Si p. Its inverse masses along x, y and z are 0.33, 0.10 and 1.01 per electron mass.
The relaxation and the bands in r²SCAN+rVV10 took 728 s on 16 CPU cores (AMD EPYC).
In our DFT code, on that code's own k-mesh, r²SCAN without rVV10 gives a gap of 2.72 eV and the hybrid with 26.7% exact exchange 4.38 eV. That share is 1/ε∞, with ε∞ = 3.75 from r²SCAN's linear response for S1, since this one's own ε∞ wasn't calculated. Adding the shift gives 4.32 eV.

S43, an ordered state, has 44 atoms in the cell that was calculated.
Relaxed:
P1; a 6.322, b 10.334, c 19.609, α 88.9, β 86.7, γ 85.5
Si 0.283 0.216 0.136
Si 0.036 0.466 0.137
Si 0.401 0.563 0.386
Si 0.469 0.950 0.634
Si 0.219 0.199 0.634
Si 0.336 0.608 0.886
Si 0.775 0.713 0.136
Si 0.526 0.963 0.136
Si 0.898 0.064 0.385
Si 0.976 0.453 0.634
Si 0.723 0.701 0.634
Si 0.690 0.112 0.885
Se 0.216 0.358 0.048
Se 0.178 0.015 0.115
Se 0.110 0.326 0.225
Se 0.632 0.164 0.156
Se 0.393 0.089 0.545
Se 0.373 0.747 0.614
Se 0.289 0.058 0.722
Se 0.818 0.905 0.655
Se 0.694 0.850 0.047
Se 0.686 0.509 0.115
Se 0.600 0.824 0.224
Se 0.126 0.670 0.158
Se 0.899 0.591 0.546
Se 0.870 0.251 0.614
Se 0.806 0.564 0.723
Se 0.325 0.400 0.655
Cl 0.098 0.594 0.358
Cl 0.004 0.234 0.413
Cl 0.913 0.936 0.464
Cl 0.587 0.488 0.306
Cl 0.332 0.736 0.807
Cl 0.719 0.238 0.805
Cl 0.638 0.562 0.912
Cl 0.204 0.446 0.860
Cl 0.595 0.096 0.358
Cl 0.506 0.734 0.413
Cl 0.417 0.435 0.465
Cl 0.083 0.989 0.306
Cl 0.380 0.091 0.911
Cl 0.166 0.691 0.966
Cl 0.827 0.183 0.965
Cl 0.836 0.938 0.859
Si has 4 Se/Cl at 2.02–2.28 Å.
By those neighbours, the Si polyhedra share edges with one another and form isolated groups and chains. All the bonds between cations and anions together form isolated groups and chains.
Volume 28.97 Å³/atom. Energy +11.4 meV/atom above DFT's lowest, where the learned potential had +9.0 above its own lowest of these.
On the final k-mesh, 4×3×2, the largest force is 0.030 eV/Å.
The gap is 2.73 eV, and direct.
The valence top lies at k = (0.500, 0.333, 0.000) in the calculated cell's axes, and is 99% Se p. Its inverse masses along x, y and z are 0.64, 0.86 and 0.01 per electron mass.
The conduction bottom lies at k = (0.500, 0.333, 0.000) in the calculated cell's axes, and is 47% Se p, 40% Si s and 9% Se d. Its inverse masses along x, y and z are 1.13, 0.05 and 0.08 per electron mass.
The relaxation and the bands in r²SCAN+rVV10 took 3609 s on 16 CPU cores (Intel(R) Xeon(R) Processor).
In our DFT code, on that code's own k-mesh, r²SCAN without rVV10 gives a gap of 2.77 eV and the hybrid with 26.7% exact exchange 4.43 eV. That share is 1/ε∞, with ε∞ = 3.75 from r²SCAN's linear response for S1, since this one's own ε∞ wasn't calculated. Adding the shift gives 4.39 eV.

S48, an ordered state, has 22 atoms in the cell that was calculated.
Relaxed:
P1; a 6.344, b 10.266, c 10.379, α 102.1, β 103.5, γ 93.8
Si 0.655 0.478 0.988
Si 0.457 0.747 0.488
Si 0.906 0.727 0.988
Si 0.171 0.972 0.986
Si 0.098 0.251 0.487
Si 0.421 0.221 0.986
Se 0.321 0.433 0.028
Se 0.241 0.754 0.945
Se 0.200 0.065 0.809
Se 0.879 0.633 0.165
Se 0.836 0.945 0.029
Se 0.754 0.266 0.947
Se 0.669 0.576 0.812
Se 0.407 0.122 0.162
Cl 0.574 0.570 0.435
Cl 0.408 0.837 0.330
Cl 0.175 0.714 0.541
Cl 0.678 0.870 0.648
Cl 0.423 0.241 0.541
Cl 0.020 0.339 0.327
Cl 0.936 0.064 0.434
Cl 0.011 0.363 0.647
Si has 4 Se/Cl at 2.02–2.29 Å.
By those neighbours, the Si polyhedra share edges with one another and form isolated groups and chains. All the bonds between cations and anions together form isolated groups and chains.
Volume 29.00 Å³/atom. Energy +12.3 meV/atom above DFT's lowest, where the learned potential had +9.7 above its own lowest of these.
On the final k-mesh, 4×3×3, the largest force is 0.034 eV/Å.
The gap is 2.70 eV, and the smallest direct one 2.71 eV.
The valence top lies at R_2, and is 99% Se p. Its inverse masses along x, y and z are 0.67, 0.89 and 0.01 per electron mass.
The conduction bottom lies at k = (0.500, -0.333, 0.333) in the calculated cell's axes, and is 47% Se p, 40% Si s and 9% Se d. Its inverse masses along x, y and z are 1.22, 0.08 and 0.07 per electron mass.
The relaxation and the bands in r²SCAN+rVV10 took 769 s on 16 CPU cores (AMD EPYC).
In our DFT code, on that code's own k-mesh, r²SCAN without rVV10 gives a gap of 2.78 eV and the hybrid with 26.7% exact exchange 4.44 eV. That share is 1/ε∞, with ε∞ = 3.75 from r²SCAN's linear response for S1, since this one's own ε∞ wasn't calculated. Adding the shift gives 4.36 eV.

S5, an ordered state, has 22 atoms in the cell that was calculated.
Its relaxation, from the learned potential's structure, with the volume in Å³/atom, the pressure in GPa, the largest force in eV/Å and the energy in meV/atom above the last step's:
27.247 +0.78 0.185 +1.27
27.795 +0.55 0.189 +0.83
27.778 +0.05 0.015 0.00
Relaxed:
P-1; a 6.201, b 7.984, c 12.581, α 98.3, β 97.5, γ 90.0
Si 2i 0.567 0.349 0.433
Si 2i 0.066 0.120 0.432
Si 2i 0.158 0.240 0.938
Se 2i 0.414 0.591 0.383
Se 2i 0.916 0.854 0.384
Se 2i 0.612 0.899 0.639
Se 2i 0.114 0.666 0.640
Cl 2i 0.785 0.722 0.898
Cl 2i 0.290 0.018 0.882
Cl 2i 0.708 0.568 0.121
Cl 2i 0.834 0.229 0.890
Si has 4 Se/Cl at 2.02–2.29 Å.
By those neighbours, the Si polyhedra share corners and edges with one another and form isolated groups and sheets. All the bonds between cations and anions together form isolated groups and sheets.

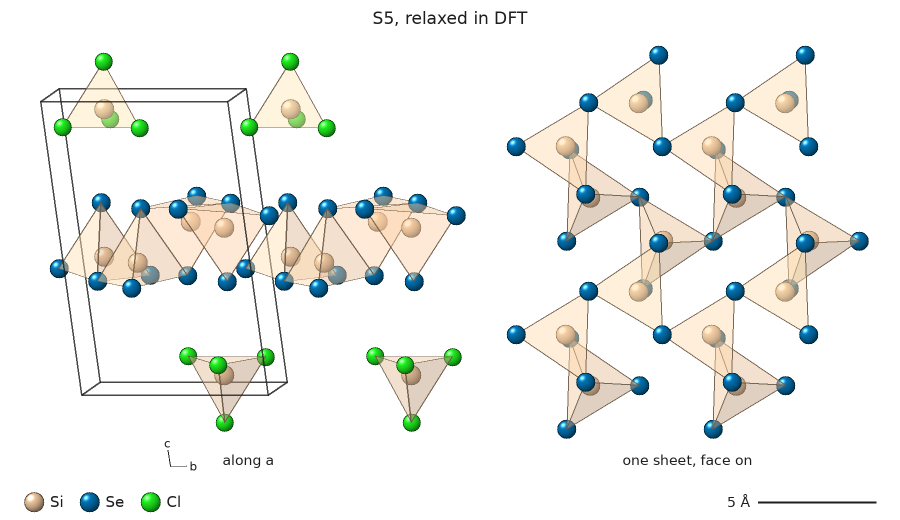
S5, relaxed in DFT, seen along a (left) and as one sheet, face on (right), with its conventional cell outlined. Polyhedra are drawn round Si.

Volume 27.78 Å³/atom. Energy +1.1 meV/atom above DFT's lowest, where the learned potential had +1.3 above its own lowest of these.
On the final k-mesh, 4×3×2, the largest force is 0.037 eV/Å.
The gap is 3.01 eV, and the smallest direct one 3.04 eV.
The valence top lies at k = (-0.250, 0.333, 0.500) in the calculated cell's axes, and is 97% Se p. Its inverse masses along x, y and z are 0.52, 0.87 and 0.09 per electron mass.
The conduction bottom lies at T_2, and is 39% Se p, 27% Si s, 16% Si p, 12% Se d and 6% Se s, 2-fold degenerate or nearly so. Its inverse masses along x, y and z, as a mean over those bands, are 2.32, 2.00 and 0.04 per electron mass.
The relaxation and the bands in r²SCAN+rVV10 took 574 s on 16 CPU cores (Intel(R) Xeon(R) Processor).
In our DFT code, on that code's own k-mesh, r²SCAN without rVV10 gives a gap of 3.01 eV and the hybrid with 26.7% exact exchange 4.66 eV. That share is 1/ε∞, with ε∞ = 3.75 from r²SCAN's linear response for S1, since this one's own ε∞ wasn't calculated. Adding the shift gives 4.65 eV.
The bands nearest the valence top, in eV from it:
Γ: -1.52 -0.79 -0.76 -0.74 -0.29 -0.25 -0.07 -0.01 3.05 3.38 3.52 3.68 4.02 4.53 4.56 4.72
X: -1.44 -1.43 -0.74 -0.72 -0.50 -0.48 -0.36 -0.33 3.49 3.54 3.99 4.06 4.54 4.66 4.76 4.86
Y: -1.43 -1.42 -0.72 -0.68 -0.26 -0.23 -0.18 -0.18 3.01 3.01 3.32 3.44 4.19 4.31 4.50 4.54
Z: -1.60 -0.83 -0.77 -0.74 -0.29 -0.25 -0.07 -0.01 3.03 3.38 3.52 3.87 3.98 4.50 4.58 4.84
R_2: -1.23 -1.18 -0.90 -0.88 -0.36 -0.35 -0.06 -0.04 3.46 3.60 3.85 3.88 4.02 4.04 4.71 4.78
T_2: -1.46 -1.42 -0.70 -0.69 -0.25 -0.24 -0.18 -0.18 3.00 3.01 3.28 3.44 4.24 4.26 4.55 4.68
U_2: -1.46 -1.43 -0.74 -0.74 -0.50 -0.49 -0.36 -0.33 3.49 3.54 4.02 4.03 4.57 4.58 4.86 4.89
V_2: -1.22 -1.20 -0.90 -0.87 -0.35 -0.34 -0.07 -0.04 3.48 3.58 3.84 3.89 4.02 4.04 4.60 4.75
0.5 of the way from Γ to X: -1.54 -1.00 -0.88 -0.78 -0.37 -0.33 -0.19 -0.18 3.16 3.76 3.78 3.94 4.02 4.59 4.64 4.84
0.5 of the way from Y to Γ: -1.42 -0.93 -0.68 -0.58 -0.48 -0.36 -0.30 -0.27 3.08 3.33 3.44 3.79 4.23 4.40 4.47 4.60
0.5 of the way from Γ to Z: -1.56 -0.81 -0.77 -0.74 -0.29 -0.25 -0.07 -0.01 3.04 3.38 3.52 3.77 4.00 4.52 4.56 4.79
0.5 of the way from R_2 to Γ: -1.49 -1.13 -0.78 -0.68 -0.57 -0.46 -0.15 -0.04 3.23 3.42 3.70 3.95 4.15 4.47 4.55 4.84
0.5 of the way from Γ to T_2: -1.42 -0.95 -0.68 -0.56 -0.48 -0.36 -0.30 -0.26 3.08 3.33 3.45 3.79 4.20 4.41 4.50 4.64
0.5 of the way from U_2 to Γ: -1.55 -1.00 -0.89 -0.77 -0.37 -0.33 -0.19 -0.18 3.16 3.75 3.77 3.95 4.03 4.58 4.64 4.88
0.5 of the way from Γ to V_2: -1.49 -1.15 -0.77 -0.67 -0.56 -0.48 -0.13 -0.05 3.22 3.42 3.69 3.95 4.09 4.46 4.59 4.79
The density of states per eV and atom, smeared by 0.1 eV, against the energy in eV from the valence top. An orbital's share counts only what lies in the atoms' spheres. Energies with no states are left out. Columns: total, Si s, Si p, Cl p, Se s, Se p.
-8.0: 0.24 0.06 0.00 0.03 0.00 0.01
-7.8: 0.11 0.04 0.00 0.00 0.01 0.02
-7.6: 0.12 0.04 0.00 0.00 0.01 0.02
-7.4: 0.09 0.03 0.00 0.00 0.01 0.02
-7.2: 0.28 0.08 0.00 0.00 0.03 0.05
-7.0: 0.12 0.03 0.00 0.00 0.01 0.02
-6.8: 0.06 0.01 0.00 0.00 0.01 0.01
-6.6: 0.06 0.01 0.00 0.00 0.01 0.01
-6.4: 0.19 0.04 0.00 0.00 0.03 0.04
-6.2: 0.30 0.06 0.01 0.00 0.06 0.06
-6.0: 0.31 0.06 0.01 0.01 0.06 0.06
-5.8: 0.25 0.01 0.02 0.06 0.01 0.01
-5.6: 1.29 0.01 0.14 0.39 0.01 0.01
-5.4: 1.14 0.00 0.13 0.36 0.00 0.01
-5.2: 0.11 0.00 0.01 0.03 0.00 0.00
-4.8: 0.03 0.00 0.00 0.00 0.00 0.01
-4.6: 0.35 0.00 0.05 0.01 0.01 0.11
-4.4: 0.43 0.00 0.06 0.01 0.01 0.13
-4.2: 0.27 0.00 0.03 0.01 0.00 0.08
-4.0: 0.58 0.00 0.05 0.08 0.01 0.12
-3.8: 1.00 0.00 0.05 0.23 0.01 0.12
-3.6: 1.22 0.00 0.04 0.35 0.01 0.11
-3.4: 1.16 0.00 0.05 0.30 0.01 0.14
-3.2: 1.01 0.00 0.04 0.28 0.01 0.11
-3.0: 0.89 0.00 0.03 0.28 0.01 0.08
-2.8: 0.65 0.00 0.02 0.21 0.01 0.06
-2.6: 1.05 0.00 0.03 0.31 0.01 0.13
-2.4: 1.69 0.00 0.04 0.58 0.01 0.14
-2.2: 0.89 0.00 0.03 0.24 0.01 0.14
-2.0: 0.61 0.00 0.04 0.05 0.01 0.22
-1.8: 0.61 0.00 0.04 0.02 0.01 0.26
-1.6: 0.46 0.00 0.03 0.01 0.01 0.20
-1.4: 0.34 0.00 0.01 0.01 0.00 0.15
-1.2: 0.27 0.00 0.00 0.00 0.00 0.12
-1.0: 0.17 0.00 0.00 0.00 0.00 0.08
-0.8: 0.59 0.00 0.01 0.01 0.00 0.29
-0.6: 0.53 0.00 0.01 0.00 0.00 0.27
-0.4: 0.60 0.00 0.00 0.00 0.00 0.31
-0.2: 0.57 0.00 0.00 0.00 0.00 0.31
0.0: 0.38 0.00 0.00 0.00 0.00 0.21
0.2: 0.02 0.00 0.00 0.00 0.00 0.01
2.8: 0.01 0.00 0.00 0.00 0.00 0.00
3.0: 0.14 0.02 0.01 0.00 0.00 0.03
3.2: 0.23 0.03 0.01 0.00 0.00 0.05
3.4: 0.53 0.07 0.03 0.00 0.01 0.11
3.6: 0.36 0.05 0.02 0.00 0.01 0.08
3.8: 0.30 0.05 0.01 0.00 0.01 0.08
4.0: 0.32 0.04 0.02 0.00 0.01 0.07
4.2: 0.39 0.03 0.03 0.01 0.02 0.06
4.4: 0.30 0.04 0.02 0.02 0.01 0.03
4.6: 0.66 0.11 0.03 0.08 0.01 0.04
4.8: 0.60 0.06 0.05 0.04 0.01 0.06
5.0: 0.59 0.02 0.07 0.02 0.01 0.08
5.2: 0.66 0.01 0.09 0.02 0.02 0.08
5.4: 0.82 0.01 0.12 0.03 0.02 0.07
5.6: 0.79 0.01 0.11 0.04 0.01 0.06
5.8: 0.86 0.01 0.13 0.05 0.01 0.06
6.0: 0.91 0.01 0.15 0.06 0.01 0.06
6.2: 0.71 0.01 0.12 0.04 0.01 0.06
6.4: 0.60 0.00 0.09 0.02 0.01 0.07
6.6: 0.42 0.00 0.05 0.01 0.00 0.05
6.8: 0.52 0.00 0.07 0.01 0.01 0.06
7.0: 0.37 0.00 0.04 0.01 0.00 0.04
7.2: 0.29 0.00 0.02 0.01 0.00 0.02

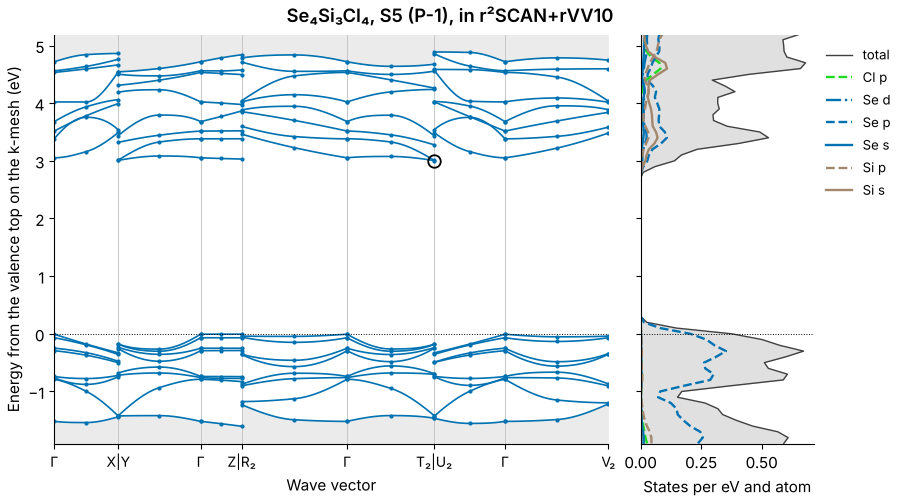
Bands and density of states of S5, in its cell of 22 atoms. The gap is 3.01 eV and indirect. The valence top lies at k = (-0.25, 0.33, 0.50) in the calculated cell's axes with most weight on Se p, and the conduction bottom at T₂ with most on Se p. Dots are calculated levels and lines join them in order of energy; only 16 bands round the valence top were kept, and any others lie in the grey areas. A ring marks the conduction bottom.

S6, an ordered state, has 22 atoms in the cell that was calculated.
Its relaxation, from the learned potential's structure, with the volume in Å³/atom, the pressure in GPa, the largest force in eV/Å and the energy in meV/atom above the last step's:
27.334 +0.78 0.186 +1.15
27.884 +0.55 0.189 +0.70
27.879 +0.05 0.017 0.00
Relaxed:
P-1; a 6.193, b 8.004, c 12.796, α 82.2, β 77.6, γ 89.9
Si 2i 0.556 0.121 0.067
Si 2i 0.057 0.350 0.066
Si 2i 0.797 0.239 0.562
Se 2i 0.397 0.856 0.116
Se 2i 0.895 0.592 0.117
Se 2i 0.636 0.664 0.862
Se 2i 0.134 0.897 0.862
Cl 2i 0.146 0.727 0.601
Cl 2i 0.622 0.433 0.620
Cl 2i 0.377 0.980 0.381
Cl 2i 0.087 0.228 0.610
Si has 4 Se/Cl at 2.02–2.29 Å.
By those neighbours, the Si polyhedra share corners and edges with one another and form isolated groups and sheets. All the bonds between cations and anions together form isolated groups and sheets.

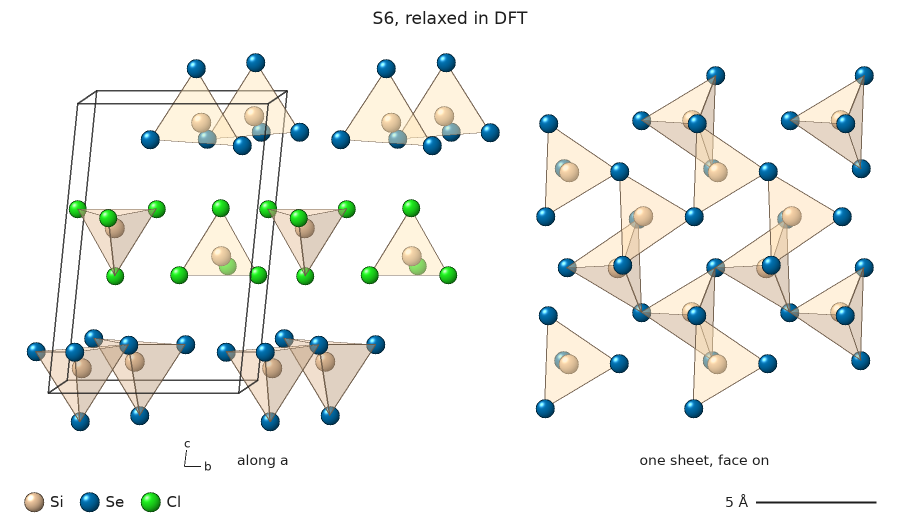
S6, relaxed in DFT, seen along a (left) and as one sheet, face on (right), with its conventional cell outlined. Polyhedra are drawn round Si.

Volume 27.88 Å³/atom. Energy +1.3 meV/atom above DFT's lowest, where the learned potential had +1.4 above its own lowest of these.
On the final k-mesh, 4×3×2, the largest force is 0.041 eV/Å.
The gap is 3.02 eV, and the smallest direct one 3.09 eV.
The valence top lies at k = (0.250, 0.333, 0.500) in the calculated cell's axes, and is 97% Se p. Its inverse masses along x, y and z are 0.50, 0.86 and 0.00 per electron mass.
The conduction bottom lies at Y, and is 39% Se p, 27% Si s, 16% Si p, 12% Se d and 6% Se s. Its inverse masses along x, y and z are -3.02, 2.00 and 0.01 per electron mass.
The relaxation and the bands in r²SCAN+rVV10 took 713 s on 16 CPU cores (AMD EPYC).
In our DFT code, on that code's own k-mesh, r²SCAN without rVV10 gives a gap of 3.04 eV and the hybrid with 26.7% exact exchange 4.70 eV. That share is 1/ε∞, with ε∞ = 3.75 from r²SCAN's linear response for S1, since this one's own ε∞ wasn't calculated. Adding the shift gives 4.67 eV.
The bands nearest the valence top, in eV from it:
Γ: -1.53 -0.78 -0.76 -0.74 -0.29 -0.23 -0.06 -0.02 3.07 3.40 3.54 3.67 3.99 4.56 4.63 4.71
X: -1.42 -1.40 -0.75 -0.72 -0.51 -0.50 -0.33 -0.30 3.54 3.63 4.04 4.07 4.63 4.65 4.73 4.79
Y: -1.45 -1.44 -0.72 -0.71 -0.25 -0.23 -0.17 -0.17 3.02 3.02 3.29 3.44 4.29 4.31 4.52 4.65
Z: -1.61 -0.82 -0.77 -0.76 -0.29 -0.24 -0.07 -0.02 3.12 3.44 3.54 3.88 4.02 4.43 4.49 4.79
R_2: -1.23 -1.17 -0.89 -0.88 -0.37 -0.34 -0.04 -0.04 3.48 3.60 3.87 3.89 4.01 4.08 4.64 4.74
T_2: -1.45 -1.44 -0.72 -0.68 -0.27 -0.23 -0.17 -0.17 3.02 3.03 3.29 3.42 4.28 4.30 4.48 4.52
U_2: -1.46 -1.41 -0.73 -0.73 -0.50 -0.50 -0.32 -0.31 3.44 3.62 4.03 4.06 4.53 4.62 4.77 4.86
V_2: -1.23 -1.18 -0.88 -0.87 -0.36 -0.34 -0.04 -0.03 3.48 3.61 3.87 3.88 4.01 4.08 4.67 4.80
0.5 of the way from Γ to X: -1.55 -0.98 -0.88 -0.78 -0.35 -0.32 -0.21 -0.17 3.20 3.77 3.82 3.95 4.04 4.61 4.72 4.79
0.5 of the way from Y to Γ: -1.43 -0.92 -0.68 -0.59 -0.47 -0.34 -0.31 -0.26 3.06 3.33 3.47 3.79 4.25 4.45 4.56 4.67
0.5 of the way from Γ to Z: -1.56 -0.79 -0.76 -0.75 -0.29 -0.24 -0.07 -0.02 3.09 3.42 3.54 3.77 4.01 4.50 4.54 4.76
0.5 of the way from R_2 to Γ: -1.48 -1.12 -0.78 -0.68 -0.57 -0.44 -0.14 -0.05 3.22 3.43 3.73 3.94 4.12 4.48 4.72 4.74
0.5 of the way from Γ to T_2: -1.43 -0.93 -0.68 -0.57 -0.47 -0.34 -0.31 -0.26 3.08 3.34 3.46 3.79 4.23 4.41 4.57 4.64
0.5 of the way from U_2 to Γ: -1.56 -0.99 -0.89 -0.78 -0.34 -0.32 -0.21 -0.17 3.17 3.77 3.81 3.91 4.09 4.56 4.68 4.79
0.5 of the way from Γ to V_2: -1.49 -1.13 -0.77 -0.67 -0.56 -0.46 -0.13 -0.05 3.20 3.44 3.69 3.95 4.19 4.59 4.62 4.74
The density of states per eV and atom, smeared by 0.1 eV, against the energy in eV from the valence top. An orbital's share counts only what lies in the atoms' spheres. Energies with no states are left out. Columns: total, Si s, Si p, Cl p, Se s, Se p.
-8.0: 0.22 0.06 0.00 0.03 0.00 0.01
-7.8: 0.11 0.04 0.00 0.00 0.00 0.02
-7.6: 0.13 0.04 0.00 0.00 0.01 0.02
-7.4: 0.09 0.03 0.00 0.00 0.01 0.02
-7.2: 0.27 0.08 0.00 0.00 0.03 0.05
-7.0: 0.13 0.04 0.00 0.00 0.02 0.03
-6.8: 0.06 0.01 0.00 0.00 0.01 0.01
-6.6: 0.05 0.01 0.00 0.00 0.01 0.01
-6.4: 0.19 0.04 0.00 0.00 0.03 0.04
-6.2: 0.28 0.06 0.00 0.00 0.05 0.05
-6.0: 0.33 0.06 0.01 0.01 0.06 0.06
-5.8: 0.27 0.01 0.02 0.06 0.01 0.01
-5.6: 1.33 0.00 0.15 0.40 0.01 0.01
-5.4: 1.10 0.00 0.13 0.35 0.00 0.01
-5.2: 0.10 0.00 0.01 0.03 0.00 0.00
-4.8: 0.03 0.00 0.00 0.00 0.00 0.01
-4.6: 0.35 0.00 0.05 0.01 0.01 0.10
-4.4: 0.44 0.00 0.06 0.01 0.01 0.13
-4.2: 0.26 0.00 0.03 0.01 0.00 0.08
-4.0: 0.55 0.00 0.04 0.07 0.01 0.11
-3.8: 1.02 0.00 0.05 0.23 0.01 0.13
-3.6: 1.20 0.00 0.04 0.35 0.01 0.10
-3.4: 1.21 0.00 0.05 0.31 0.01 0.14
-3.2: 1.03 0.00 0.04 0.29 0.01 0.11
-3.0: 0.88 0.00 0.03 0.27 0.01 0.08
-2.8: 0.64 0.00 0.02 0.21 0.00 0.05
-2.6: 1.00 0.00 0.03 0.29 0.01 0.13
-2.4: 1.70 0.00 0.04 0.58 0.01 0.15
-2.2: 0.90 0.00 0.03 0.25 0.01 0.14
-2.0: 0.61 0.00 0.04 0.05 0.01 0.22
-1.8: 0.63 0.00 0.05 0.02 0.01 0.26
-1.6: 0.46 0.00 0.03 0.01 0.01 0.21
-1.4: 0.33 0.00 0.01 0.00 0.00 0.15
-1.2: 0.26 0.00 0.00 0.00 0.00 0.12
-1.0: 0.17 0.00 0.00 0.00 0.00 0.08
-0.8: 0.59 0.00 0.01 0.00 0.00 0.29
-0.6: 0.51 0.00 0.01 0.00 0.00 0.26
-0.4: 0.60 0.00 0.00 0.00 0.00 0.31
-0.2: 0.57 0.00 0.00 0.00 0.00 0.30
0.0: 0.39 0.00 0.00 0.00 0.00 0.21
0.2: 0.03 0.00 0.00 0.00 0.00 0.01
2.8: 0.01 0.00 0.00 0.00 0.00 0.00
3.0: 0.12 0.02 0.01 0.00 0.00 0.02
3.2: 0.21 0.03 0.01 0.00 0.00 0.05
3.4: 0.53 0.07 0.03 0.00 0.01 0.11
3.6: 0.37 0.05 0.02 0.00 0.01 0.08
3.8: 0.30 0.05 0.01 0.00 0.01 0.08
4.0: 0.32 0.04 0.02 0.00 0.01 0.07
4.2: 0.36 0.03 0.03 0.01 0.01 0.06
4.4: 0.34 0.04 0.02 0.02 0.01 0.03
4.6: 0.65 0.10 0.03 0.08 0.01 0.04
4.8: 0.66 0.06 0.06 0.05 0.01 0.07
5.0: 0.57 0.02 0.07 0.02 0.02 0.07
5.2: 0.65 0.01 0.09 0.02 0.02 0.07
5.4: 0.80 0.01 0.11 0.03 0.02 0.07
5.6: 0.82 0.01 0.12 0.04 0.01 0.06
5.8: 0.80 0.01 0.12 0.05 0.01 0.05
6.0: 0.94 0.01 0.15 0.06 0.01 0.06
6.2: 0.80 0.01 0.13 0.05 0.01 0.07
6.4: 0.57 0.00 0.09 0.02 0.01 0.06
6.6: 0.41 0.00 0.05 0.01 0.01 0.04
6.8: 0.55 0.01 0.08 0.01 0.01 0.06
7.0: 0.28 0.00 0.03 0.01 0.00 0.03
7.2: 0.30 0.00 0.02 0.01 0.00 0.02
7.4: 0.38 0.00 0.02 0.01 0.00 0.02

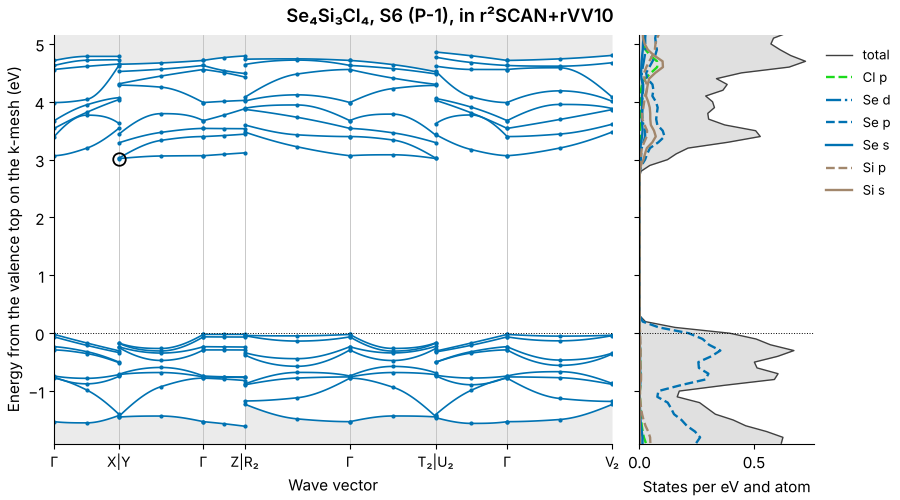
Bands and density of states of S6, in its cell of 22 atoms. The gap is 3.02 eV and indirect. The valence top lies at k = (0.25, 0.33, 0.50) in the calculated cell's axes with most weight on Se p, and the conduction bottom at Y with most on Se p. Dots are calculated levels and lines join them in order of energy; only 16 bands round the valence top were kept, and any others lie in the grey areas. A ring marks the conduction bottom.

S7, an ordered state of polymorph S16, has 44 atoms in the cell that was calculated.
Its relaxation, from the learned potential's structure, with the volume in Å³/atom, the pressure in GPa, the largest force in eV/Å and the energy in meV/atom above the last step's:
27.434 +0.77 0.192 +1.13
27.986 +0.54 0.190 +0.69
27.991 +0.05 0.017 0.00
Relaxed:
P1; a 6.202, b 8.045, c 13.060, α 107.6, β 97.1, γ 90.2
Si 0.688 0.424 0.561
Si 0.189 0.652 0.561
Si 0.543 0.658 0.050
Si 0.857 0.106 0.932
Si 0.480 0.088 0.431
Si 0.982 0.859 0.431
Se 0.563 0.200 0.615
Se 0.071 0.930 0.614
Se 0.606 0.311 0.377
Se 0.101 0.581 0.377
Se 0.621 0.822 0.365
Se 0.123 0.053 0.358
Se 0.046 0.457 0.632
Se 0.548 0.689 0.631
Cl 0.916 0.188 0.096
Cl 0.413 0.895 0.101
Cl 0.994 0.280 0.872
Cl 0.868 0.679 0.096
Cl 0.406 0.488 0.112
Cl 0.533 0.086 0.884
Cl 0.985 0.870 0.875
Cl 0.483 0.570 0.886
Si has 4 Se/Cl at 2.02–2.29 Å.
By those neighbours, the Si polyhedra share corners and edges with one another and form isolated groups and sheets. All the bonds between cations and anions together form isolated groups and sheets.

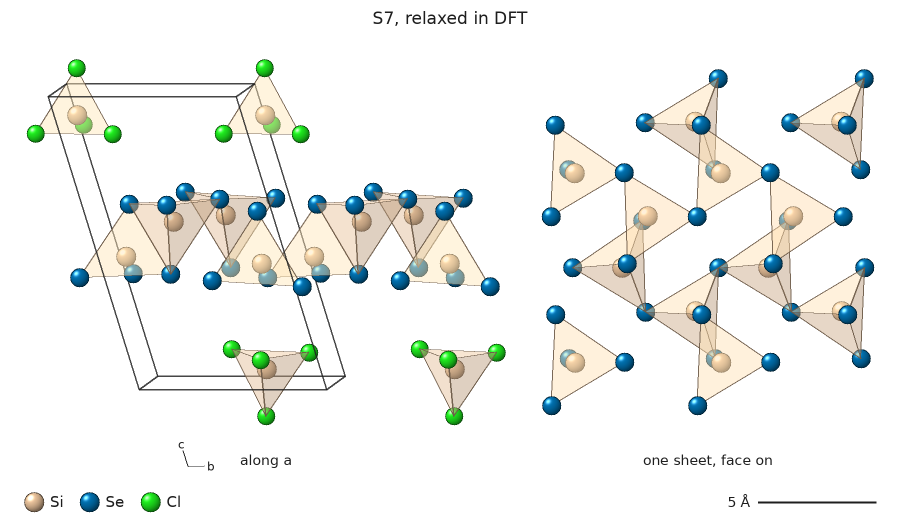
S7, relaxed in DFT, seen along a (left) and as one sheet, face on (right), with its conventional cell outlined. Polyhedra are drawn round Si.

Volume 27.99 Å³/atom. Energy +2.6 meV/atom above DFT's lowest, where the learned potential had +2.6 above its own lowest of these.
On the final k-mesh, 3×2×2, the largest force is 0.036 eV/Å.
The gap is 3.04 eV, and the smallest direct one 3.08 eV.
The valence top lies at k = (0.333, 0.500, 0.000) in the calculated cell's axes, and is 97% Se p, 2-fold degenerate or nearly so. Its inverse masses along x, y and z, as a mean over those bands, are 0.82, 0.01 and 0.01 per electron mass.
The conduction bottom lies at k = (0.000, 0.000, 0.500) in the calculated cell's axes, and is 40% Se p, 27% Si s, 16% Si p, 12% Se d and 6% Se s. Its inverse masses along x, y and z are 1.84, -2.69 and 0.00 per electron mass.
The relaxation and the bands in r²SCAN+rVV10 took 3146 s on 16 CPU cores (Intel(R) Xeon(R) Processor).
In our DFT code, on that code's own k-mesh, r²SCAN without rVV10 gives a gap of 3.03 eV and the hybrid with 26.7% exact exchange 4.63 eV. That share is 1/ε∞, with ε∞ = 3.75 from r²SCAN's linear response for S1, since this one's own ε∞ wasn't calculated. Adding the shift gives 4.63 eV.
The density of states per eV and atom, smeared by 0.1 eV, against the energy in eV from the valence top. An orbital's share counts only what lies in the atoms' spheres. Energies with no states are left out. Columns: total, Si s, Si p, Cl p, Se s, Se p.
-8.0: 0.34 0.09 0.00 0.05 0.00 0.01
-7.8: 0.12 0.04 0.00 0.00 0.00 0.02
-7.6: 0.13 0.04 0.00 0.00 0.01 0.02
-7.4: 0.08 0.02 0.00 0.00 0.01 0.02
-7.2: 0.25 0.07 0.00 0.00 0.03 0.05
-7.0: 0.16 0.04 0.00 0.00 0.02 0.03
-6.8: 0.06 0.01 0.00 0.00 0.01 0.01
-6.6: 0.04 0.01 0.00 0.00 0.01 0.01
-6.4: 0.19 0.04 0.00 0.00 0.03 0.04
-6.2: 0.25 0.05 0.00 0.00 0.05 0.05
-6.0: 0.34 0.06 0.01 0.01 0.06 0.06
-5.8: 0.19 0.02 0.01 0.03 0.02 0.02
-5.6: 1.08 0.00 0.12 0.33 0.00 0.01
-5.4: 1.36 0.00 0.16 0.43 0.00 0.01
-5.2: 0.20 0.00 0.02 0.06 0.00 0.00
-4.8: 0.02 0.00 0.00 0.00 0.00 0.01
-4.6: 0.31 0.00 0.04 0.00 0.01 0.09
-4.4: 0.47 0.00 0.06 0.01 0.01 0.14
-4.2: 0.23 0.00 0.03 0.01 0.00 0.07
-4.0: 0.52 0.00 0.05 0.06 0.01 0.12
-3.8: 0.97 0.00 0.05 0.21 0.01 0.13
-3.6: 1.19 0.00 0.04 0.34 0.01 0.10
-3.4: 1.17 0.00 0.05 0.31 0.01 0.13
-3.2: 1.00 0.00 0.04 0.28 0.00 0.11
-3.0: 0.92 0.00 0.03 0.28 0.01 0.09
-2.8: 0.68 0.00 0.02 0.22 0.01 0.05
-2.6: 0.84 0.00 0.03 0.24 0.01 0.11
-2.4: 1.69 0.00 0.04 0.56 0.01 0.16
-2.2: 1.15 0.00 0.03 0.35 0.01 0.15
-2.0: 0.65 0.00 0.05 0.06 0.01 0.22
-1.8: 0.57 0.00 0.04 0.02 0.01 0.24
-1.6: 0.48 0.00 0.03 0.01 0.01 0.21
-1.4: 0.35 0.00 0.01 0.01 0.00 0.16
-1.2: 0.27 0.00 0.00 0.00 0.00 0.13
-1.0: 0.15 0.00 0.00 0.00 0.00 0.07
-0.8: 0.51 0.00 0.01 0.01 0.00 0.25
-0.6: 0.54 0.00 0.01 0.01 0.00 0.27
-0.4: 0.65 0.00 0.01 0.00 0.00 0.33
-0.2: 0.56 0.00 0.00 0.00 0.00 0.30
0.0: 0.43 0.00 0.00 0.00 0.00 0.23
0.2: 0.03 0.00 0.00 0.00 0.00 0.02
3.0: 0.11 0.02 0.01 0.00 0.00 0.02
3.2: 0.18 0.03 0.01 0.00 0.00 0.04
3.4: 0.53 0.07 0.03 0.00 0.01 0.11
3.6: 0.42 0.06 0.03 0.00 0.01 0.09
3.8: 0.26 0.04 0.01 0.00 0.01 0.07
4.0: 0.32 0.04 0.02 0.00 0.01 0.07
4.2: 0.39 0.03 0.03 0.01 0.02 0.06
4.4: 0.35 0.04 0.02 0.02 0.01 0.04
4.6: 0.63 0.10 0.03 0.08 0.01 0.04
4.8: 0.64 0.06 0.06 0.05 0.01 0.07
5.0: 0.54 0.02 0.06 0.02 0.01 0.07
5.2: 0.57 0.01 0.08 0.01 0.02 0.07
5.4: 0.73 0.01 0.11 0.03 0.02 0.07
5.6: 0.86 0.01 0.12 0.04 0.01 0.07
5.8: 0.97 0.01 0.14 0.06 0.01 0.07
6.0: 0.91 0.01 0.14 0.06 0.01 0.06
6.2: 0.80 0.01 0.13 0.05 0.01 0.06
6.4: 0.62 0.00 0.09 0.02 0.01 0.07
6.6: 0.37 0.00 0.05 0.01 0.00 0.04
6.8: 0.58 0.01 0.08 0.01 0.01 0.06

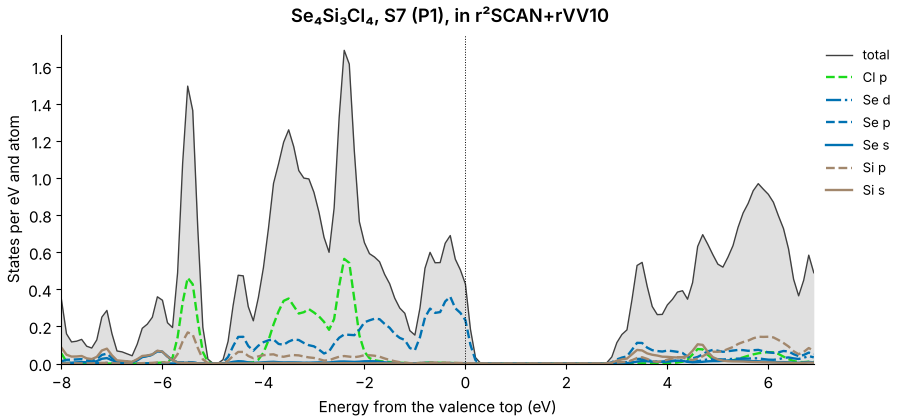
Density of states of S7, smeared by 0.1 eV. The gap on the k-mesh is 3.04 eV. The valence top has most weight on Se p, and the conduction bottom on Se p. No bands along a path were calculated for this cell of 44 atoms.

S8, an ordered state, has 44 atoms in the cell that was calculated.
Its relaxation, from the learned potential's structure, with the volume in Å³/atom, the pressure in GPa, the largest force in eV/Å and the energy in meV/atom above the last step's:
27.532 +0.77 0.193 +1.14
28.086 +0.54 0.192 +0.76
28.035 +0.04 0.020 0.00
Relaxed:
P1; a 6.181, b 12.486, c 16.160, α 98.3, β 90.0, γ 91.7
Si 0.310 0.438 0.764
Si 0.811 0.437 0.878
Si 0.581 0.942 0.830
Si 0.107 0.065 0.585
Si 0.152 0.573 0.645
Si 0.653 0.572 0.529
Si 0.312 0.438 0.265
Si 0.813 0.439 0.380
Si 0.581 0.940 0.318
Si 0.932 0.066 0.086
Si 0.150 0.570 0.144
Si 0.650 0.569 0.028
Se 0.174 0.390 0.632
Se 0.672 0.389 0.500
Se 0.287 0.622 0.777
Se 0.789 0.621 0.909
Se 0.317 0.645 0.538
Se 0.816 0.645 0.652
Se 0.648 0.368 0.755
Se 0.147 0.365 0.870
Se 0.177 0.387 0.132
Se 0.673 0.385 0.998
Se 0.285 0.621 0.276
Se 0.792 0.623 0.409
Se 0.313 0.641 0.037
Se 0.812 0.640 0.151
Se 0.650 0.368 0.257
Se 0.149 0.366 0.371
Cl 0.025 0.905 0.566
Cl 0.433 0.879 0.925
Cl 0.987 0.130 0.697
Cl 0.895 0.900 0.825
Cl 0.436 0.884 0.720
Cl 0.431 0.092 0.586
Cl 0.080 0.128 0.991
Cl 0.560 0.105 0.850
Cl 0.946 0.903 0.066
Cl 0.437 0.875 0.412
Cl 0.080 0.124 0.195
Cl 0.896 0.901 0.313
Cl 0.435 0.880 0.208
Cl 0.619 0.110 0.091
Cl 0.977 0.134 0.491
Cl 0.551 0.102 0.337
Si has 4 Se/Cl at 2.02–2.29 Å.
By those neighbours, the Si polyhedra share corners and edges with one another and form isolated groups and sheets. All the bonds between cations and anions together form isolated groups and sheets.

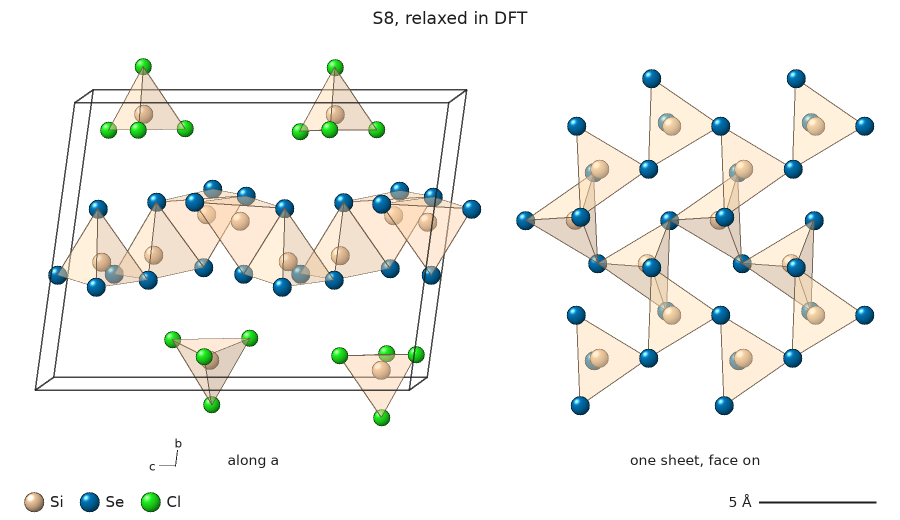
S8, relaxed in DFT, seen along a (left) and as one sheet, face on (right), with its conventional cell outlined. Polyhedra are drawn round Si.

Volume 28.04 Å³/atom. Energy +2.8 meV/atom above DFT's lowest, where the learned potential had +2.7 above its own lowest of these.
On the final k-mesh, 4×2×2, the largest force is 0.046 eV/Å.
The gap is 3.05 eV, and the smallest direct one 3.07 eV.
The valence top lies at k = (0.250, 0.500, 0.000) in the calculated cell's axes, and is 97% Se p. Its inverse masses along x, y and z are 1.26, -0.03 and -0.47 per electron mass.
The conduction bottom lies at k = (0.000, 0.500, 0.000) in the calculated cell's axes, and is 47% Se p, 32% Si s, 9% Se d and 8% Si p. Its inverse masses along x, y and z are -0.08, 0.16 and 0.66 per electron mass.
The relaxation and the bands in r²SCAN+rVV10 took 2413 s on 16 CPU cores (Intel(R) Xeon(R) Processor @ 2.80GHz).
In our DFT code, on that code's own k-mesh, r²SCAN without rVV10 gives a gap of 3.03 eV and the hybrid with 26.7% exact exchange 4.68 eV. That share is 1/ε∞, with ε∞ = 3.75 from r²SCAN's linear response for S1, since this one's own ε∞ wasn't calculated. Adding the shift gives 4.70 eV.
The density of states per eV and atom, smeared by 0.1 eV, against the energy in eV from the valence top. An orbital's share counts only what lies in the atoms' spheres. Energies with no states are left out. Columns: total, Si s, Si p, Cl p, Se s, Se p.
-8.0: 0.23 0.06 0.00 0.03 0.00 0.01
-7.8: 0.14 0.04 0.00 0.00 0.01 0.03
-7.6: 0.10 0.03 0.00 0.00 0.01 0.02
-7.4: 0.11 0.03 0.00 0.00 0.01 0.02
-7.2: 0.22 0.06 0.00 0.00 0.02 0.04
-7.0: 0.18 0.05 0.00 0.00 0.02 0.03
-6.8: 0.05 0.01 0.00 0.00 0.01 0.01
-6.6: 0.04 0.01 0.00 0.00 0.01 0.01
-6.4: 0.19 0.04 0.00 0.00 0.03 0.04
-6.2: 0.28 0.06 0.00 0.00 0.05 0.05
-6.0: 0.34 0.06 0.01 0.01 0.06 0.06
-5.8: 0.29 0.01 0.02 0.07 0.01 0.01
-5.6: 1.26 0.00 0.14 0.38 0.01 0.01
-5.4: 1.12 0.00 0.13 0.35 0.00 0.01
-5.2: 0.14 0.00 0.02 0.04 0.00 0.00
-4.8: 0.02 0.00 0.00 0.00 0.00 0.01
-4.6: 0.35 0.00 0.05 0.01 0.01 0.11
-4.4: 0.44 0.00 0.06 0.01 0.01 0.13
-4.2: 0.22 0.00 0.03 0.01 0.00 0.07
-4.0: 0.57 0.00 0.05 0.07 0.01 0.13
-3.8: 1.06 0.00 0.05 0.25 0.01 0.13
-3.6: 1.16 0.00 0.04 0.32 0.01 0.10
-3.4: 1.17 0.00 0.05 0.31 0.01 0.13
-3.2: 1.06 0.00 0.04 0.30 0.01 0.11
-3.0: 0.87 0.00 0.03 0.27 0.01 0.08
-2.8: 0.67 0.00 0.02 0.20 0.01 0.07
-2.6: 0.95 0.00 0.03 0.29 0.01 0.10
-2.4: 1.66 0.00 0.04 0.56 0.01 0.15
-2.2: 0.97 0.00 0.03 0.28 0.01 0.15
-2.0: 0.58 0.00 0.04 0.05 0.01 0.20
-1.8: 0.60 0.00 0.04 0.02 0.01 0.25
-1.6: 0.48 0.00 0.03 0.01 0.01 0.21
-1.4: 0.42 0.00 0.01 0.01 0.00 0.19
-1.2: 0.19 0.00 0.00 0.00 0.00 0.09
-1.0: 0.21 0.00 0.00 0.00 0.00 0.10
-0.8: 0.58 0.00 0.01 0.00 0.00 0.28
-0.6: 0.57 0.00 0.01 0.00 0.00 0.29
-0.4: 0.58 0.00 0.00 0.00 0.00 0.30
-0.2: 0.59 0.00 0.00 0.00 0.00 0.31
0.0: 0.36 0.00 0.00 0.00 0.00 0.20
0.2: 0.02 0.00 0.00 0.00 0.00 0.01
3.0: 0.11 0.02 0.01 0.00 0.00 0.02
3.2: 0.27 0.04 0.01 0.00 0.00 0.06
3.4: 0.44 0.06 0.03 0.00 0.01 0.09
3.6: 0.41 0.06 0.02 0.00 0.01 0.09
3.8: 0.36 0.05 0.02 0.00 0.01 0.08
4.0: 0.33 0.04 0.02 0.00 0.01 0.07
4.2: 0.24 0.02 0.02 0.00 0.01 0.04
4.4: 0.33 0.04 0.02 0.02 0.01 0.04
4.6: 0.73 0.11 0.04 0.08 0.01 0.05
4.8: 0.69 0.07 0.06 0.05 0.01 0.07
5.0: 0.49 0.02 0.06 0.01 0.01 0.06
5.2: 0.55 0.01 0.08 0.01 0.02 0.07
5.4: 0.79 0.01 0.11 0.03 0.02 0.07
5.6: 0.91 0.01 0.13 0.05 0.01 0.07
5.8: 0.98 0.01 0.15 0.06 0.01 0.07
6.0: 0.92 0.01 0.15 0.06 0.01 0.06
6.2: 0.72 0.00 0.12 0.04 0.01 0.06
6.4: 0.57 0.00 0.08 0.02 0.01 0.07
6.6: 0.42 0.00 0.06 0.01 0.01 0.05

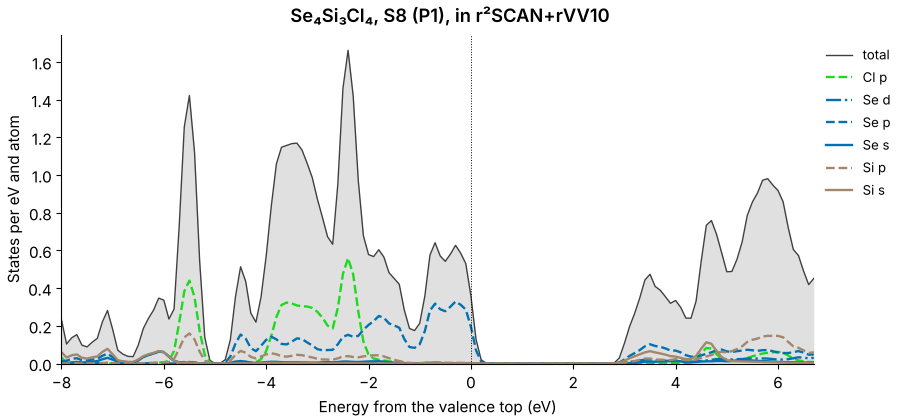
Density of states of S8, smeared by 0.1 eV. The gap on the k-mesh is 3.05 eV. The valence top has most weight on Se p, and the conduction bottom on Se p. No bands along a path were calculated for this cell of 44 atoms.

S9, an ordered state, has 44 atoms in the cell that was calculated.
Its relaxation, from the learned potential's structure, with the volume in Å³/atom, the pressure in GPa, the largest force in eV/Å and the energy in meV/atom above the last step's:
27.587 +0.77 0.196 +1.14
28.142 +0.54 0.198 +0.79
28.073 +0.05 0.019 0.00
Relaxed:
P1; a 6.173, b 12.602, c 16.202, α 81.7, β 90.0, γ 82.2
Si 0.693 0.439 0.232
Si 0.193 0.438 0.117
Si 0.540 0.945 0.163
Si 0.978 0.065 0.411
Si 0.826 0.574 0.350
Si 0.327 0.574 0.465
Si 0.692 0.440 0.731
Si 0.191 0.443 0.615
Si 0.535 0.945 0.678
Si 0.159 0.069 0.909
Si 0.826 0.571 0.852
Si 0.327 0.569 0.967
Se 0.841 0.391 0.363
Se 0.342 0.386 0.998
Se 0.678 0.622 0.218
Se 0.177 0.622 0.087
Se 0.647 0.648 0.455
Se 0.150 0.643 0.342
Se 0.371 0.368 0.240
Se 0.872 0.366 0.126
Se 0.839 0.388 0.862
Se 0.344 0.391 0.496
Se 0.679 0.623 0.720
Se 0.177 0.626 0.584
Se 0.649 0.641 0.959
Se 0.150 0.641 0.844
Se 0.368 0.371 0.738
Se 0.870 0.371 0.623
Cl 0.087 0.904 0.431
Cl 0.703 0.883 0.068
Cl 0.648 0.095 0.408
Cl 0.237 0.902 0.169
Cl 0.703 0.887 0.272
Cl 0.091 0.128 0.300
Cl 0.996 0.129 0.004
Cl 0.523 0.109 0.144
Cl 0.182 0.906 0.927
Cl 0.693 0.880 0.584
Cl 0.997 0.127 0.800
Cl 0.229 0.904 0.684
Cl 0.697 0.886 0.788
Cl 0.462 0.114 0.904
Cl 0.092 0.133 0.505
Cl 0.526 0.107 0.658
Si has 4 Se/Cl at 2.02–2.29 Å.
By those neighbours, the Si polyhedra share corners and edges with one another and form isolated groups and sheets. All the bonds between cations and anions together form isolated groups and sheets.

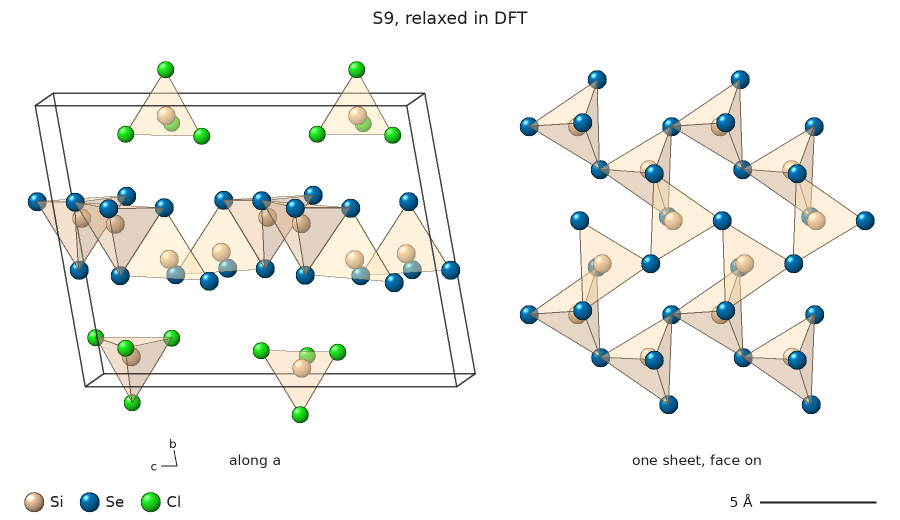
S9, relaxed in DFT, seen along a (left) and as one sheet, face on (right), with its conventional cell outlined. Polyhedra are drawn round Si.

Volume 28.07 Å³/atom. Energy +3.2 meV/atom above DFT's lowest, where the learned potential had +3.2 above its own lowest of these.
On the final k-mesh, 4×2×2, the largest force is 0.046 eV/Å.
The gap is 3.05 eV, and the smallest direct one 3.08 eV.
The valence top lies at k = (0.250, 0.500, 0.000) in the calculated cell's axes, and is 97% Se p. Its inverse masses along x, y and z are 1.23, -0.04 and -0.42 per electron mass.
The conduction bottom lies at k = (0.500, 0.000, 0.000) in the calculated cell's axes, and is 41% Se p, 28% Si s, 15% Si p, 12% Se d and 5% Se s, 2-fold degenerate or nearly so. Its inverse masses along x, y and z, as a mean over those bands, are 2.06, 0.05 and 1.82 per electron mass.
The relaxation and the bands in r²SCAN+rVV10 took 2535 s on 16 CPU cores (Intel(R) Xeon(R) Processor @ 2.80GHz).
In our DFT code, on that code's own k-mesh, r²SCAN without rVV10 gives a gap of 3.05 eV and the hybrid with 26.7% exact exchange 4.71 eV. That share is 1/ε∞, with ε∞ = 3.75 from r²SCAN's linear response for S1, since this one's own ε∞ wasn't calculated. Adding the shift gives 4.70 eV.
The density of states per eV and atom, smeared by 0.1 eV, against the energy in eV from the valence top. An orbital's share counts only what lies in the atoms' spheres. Energies with no states are left out. Columns: total, Si s, Si p, Cl p, Se s, Se p.
-8.0: 0.23 0.06 0.00 0.03 0.00 0.01
-7.8: 0.14 0.04 0.00 0.00 0.01 0.03
-7.6: 0.10 0.03 0.00 0.00 0.01 0.02
-7.4: 0.11 0.03 0.00 0.00 0.01 0.02
-7.2: 0.23 0.06 0.00 0.00 0.02 0.04
-7.0: 0.18 0.05 0.00 0.00 0.02 0.03
-6.8: 0.05 0.01 0.00 0.00 0.01 0.01
-6.6: 0.04 0.01 0.00 0.00 0.01 0.01
-6.4: 0.19 0.04 0.00 0.00 0.03 0.04
-6.2: 0.28 0.06 0.00 0.00 0.05 0.05
-6.0: 0.34 0.06 0.01 0.01 0.06 0.06
-5.8: 0.30 0.01 0.03 0.07 0.01 0.01
-5.6: 1.27 0.01 0.14 0.39 0.01 0.01
-5.4: 1.09 0.00 0.12 0.34 0.00 0.01
-5.2: 0.14 0.00 0.02 0.05 0.00 0.00
-4.8: 0.02 0.00 0.00 0.00 0.00 0.01
-4.6: 0.35 0.00 0.05 0.01 0.01 0.10
-4.4: 0.44 0.00 0.06 0.01 0.01 0.13
-4.2: 0.22 0.00 0.03 0.01 0.00 0.07
-4.0: 0.57 0.00 0.05 0.07 0.01 0.12
-3.8: 1.06 0.00 0.05 0.25 0.01 0.13
-3.6: 1.14 0.00 0.04 0.32 0.01 0.10
-3.4: 1.18 0.00 0.05 0.31 0.01 0.13
-3.2: 1.07 0.00 0.04 0.31 0.01 0.11
-3.0: 0.88 0.00 0.03 0.27 0.01 0.08
-2.8: 0.69 0.00 0.02 0.21 0.01 0.07
-2.6: 0.95 0.00 0.03 0.29 0.01 0.10
-2.4: 1.63 0.00 0.04 0.55 0.01 0.15
-2.2: 0.98 0.00 0.03 0.28 0.01 0.15
-2.0: 0.58 0.00 0.04 0.05 0.01 0.20
-1.8: 0.62 0.00 0.05 0.02 0.01 0.26
-1.6: 0.48 0.00 0.03 0.01 0.01 0.21
-1.4: 0.41 0.00 0.01 0.01 0.00 0.19
-1.2: 0.18 0.00 0.00 0.00 0.00 0.09
-1.0: 0.21 0.00 0.00 0.00 0.00 0.10
-0.8: 0.58 0.00 0.01 0.00 0.00 0.28
-0.6: 0.57 0.00 0.01 0.00 0.00 0.29
-0.4: 0.58 0.00 0.00 0.00 0.00 0.30
-0.2: 0.59 0.00 0.00 0.00 0.00 0.31
0.0: 0.36 0.00 0.00 0.00 0.00 0.20
0.2: 0.02 0.00 0.00 0.00 0.00 0.01
3.0: 0.10 0.01 0.00 0.00 0.00 0.02
3.2: 0.27 0.04 0.01 0.00 0.00 0.06
3.4: 0.44 0.06 0.03 0.00 0.01 0.09
3.6: 0.41 0.06 0.02 0.00 0.01 0.09
3.8: 0.37 0.05 0.02 0.00 0.01 0.08
4.0: 0.33 0.04 0.02 0.00 0.01 0.07
4.2: 0.24 0.02 0.02 0.00 0.01 0.04
4.4: 0.33 0.04 0.02 0.02 0.01 0.04
4.6: 0.71 0.11 0.04 0.08 0.01 0.05
4.8: 0.71 0.07 0.06 0.05 0.01 0.07
5.0: 0.52 0.02 0.06 0.02 0.01 0.07
5.2: 0.57 0.01 0.08 0.02 0.02 0.07
5.4: 0.81 0.01 0.12 0.03 0.02 0.08
5.6: 0.88 0.01 0.13 0.04 0.01 0.07
5.8: 0.89 0.01 0.14 0.05 0.01 0.06
6.0: 0.92 0.01 0.15 0.06 0.01 0.06
6.2: 0.75 0.00 0.12 0.04 0.01 0.06
6.4: 0.58 0.00 0.09 0.02 0.01 0.06
6.6: 0.43 0.00 0.06 0.01 0.00 0.05

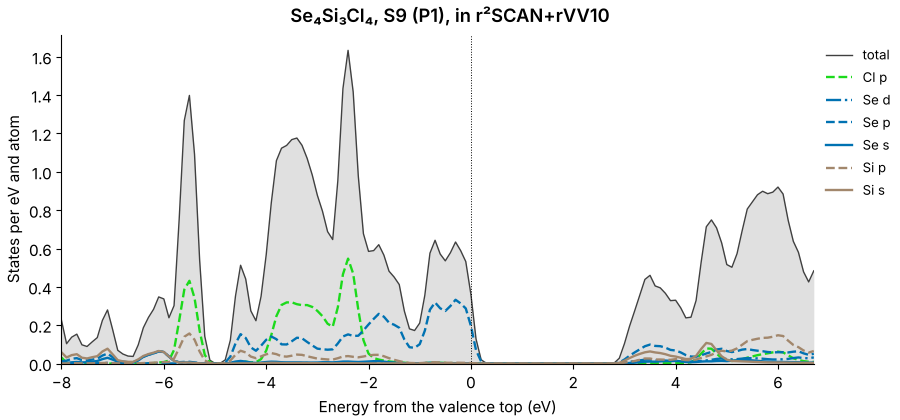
Density of states of S9, smeared by 0.1 eV. The gap on the k-mesh is 3.05 eV. The valence top has most weight on Se p, and the conduction bottom on Se p. No bands along a path were calculated for this cell of 44 atoms.
